# The electronic structure of K12Mg4Zn3Sn5F36, state by state (part 2 of 2)

The nominal charges in K12Mg4Zn3Sn5F36 are K +1, Mg +2, Zn +2, Sn +2 and F -1. A search with a learned interatomic potential found its low states, of which a few were chosen to stand for the rest. The states were relaxed in DFT (VASP 6.6.1, r²SCAN+rVV10, PAW, a cutoff of 600 eV, no spin-orbit coupling and no U), keeping their symmetry. They were picked by the potential's energies, as the lowest states of the close polymorphs and of some unlike ones, with samples of the orderings, so some low states are left out. The relaxations used a coarser k-mesh than the final energies and bands. A structure is given by its space group, its conventional cell in Å and degrees, and one atom of each site, with its Wyckoff position and fractional coordinates. Wave vectors and meshes refer to the primitive cell that was calculated, which isn't always the one printed. An atom's neighbours are those within 1.2 times the distance of its nearest, with each distance scaled by the two atoms' covalent radii, and any within the sum of those radii.

F2-47, an ordering of polymorph F2, has 60 atoms in the cell that was calculated.
Relaxed:
P1; a 8.111, b 9.798, c 12.828, α 91.2, β 98.9, γ 114.2
K 0.182 0.617 0.889
K 0.654 0.770 0.457
K 0.677 0.618 0.882
K 0.146 0.763 0.456
K 0.018 0.398 0.600
K 0.509 0.219 0.025
K 0.484 0.395 0.609
K 0.024 0.225 0.028
K 0.246 0.047 0.279
K 0.845 0.989 0.747
K 0.751 0.057 0.276
K 0.317 0.988 0.746
Mg 0.912 0.685 0.670
Mg 0.255 0.307 0.811
Mg 0.415 0.691 0.674
Mg 0.064 0.065 0.529
Zn 0.102 0.928 0.957
Zn 0.764 0.316 0.822
Zn 0.603 0.929 0.954
Sn 0.592 0.109 0.549
Sn 0.962 0.582 0.142
Sn 0.479 0.578 0.140
Sn 0.245 0.422 0.356
Sn 0.700 0.425 0.349
F 0.017 0.475 0.352
F 0.493 0.975 0.412
F 0.330 0.581 0.532
F 0.197 0.551 0.108
F 0.345 0.919 0.946
F 0.762 0.270 0.433
F 0.706 0.073 0.075
F 0.591 0.247 0.232
F 0.139 0.758 0.245
F 0.002 0.795 0.813
F 0.849 0.419 0.965
F 0.009 0.726 0.023
F 0.176 0.115 0.872
F 0.344 0.418 0.952
F 0.199 0.064 0.084
F 0.506 0.308 0.807
F 0.163 0.688 0.672
F 0.526 0.727 0.025
F 0.496 0.885 0.610
F 0.845 0.921 0.943
F 0.003 0.306 0.805
F 0.815 0.563 0.533
F 0.664 0.107 0.852
F 0.335 0.499 0.742
F 0.990 0.875 0.605
F 0.167 0.194 0.667
F 0.501 0.797 0.815
F 0.297 0.053 0.533
F 0.454 0.300 0.411
F 0.831 0.492 0.739
F 0.554 0.758 0.245
F 0.663 0.688 0.674
F 0.824 0.054 0.542
F 0.085 0.246 0.243
F 0.969 0.946 0.394
F 0.134 0.267 0.463
K has 7 to 12 F at 2.50–3.11 Å (uncounted ones from 3.10); Mg has 6 F at 1.93–2.06 Å; Zn has 5 or 6 F at 1.91–2.14 Å; Sn has 3 to 5 F at 2.02–2.41 Å (uncounted ones from 2.48).
By those neighbours, the K polyhedra share corners, edges and faces with one another and form a three-dimensional network; the Mg polyhedra share corners with one another and form sheets; the Zn polyhedra share corners with one another and form chains; the Sn polyhedra share corners with one another and form isolated groups. All the bonds between cations and anions together form a three-dimensional network.
Volume 15.24 Å³/atom. Energy +10.2 meV/atom above DFT's lowest, where the learned potential had +6.1 above its own lowest of these.
On the final k-mesh, 3×3×2, the largest force is 0.037 eV/Å.
The gap is 3.00 eV, and direct to within 0.005 eV.
The valence top lies at k = (0.000, 0.000, 0.000) in the calculated cell's axes, and is 47% F p, 34% Sn s and 15% Sn p. Its inverse masses along x, y and z are -0.36, 0.01 and 0.06 per electron mass.
The conduction bottom lies at k = (0.000, 0.333, 0.500) in the calculated cell's axes, and is 59% Sn p, 20% F p, 9% Sn s, 4% F s and 4% Sn d. Its inverse masses along x, y and z are 1.23, 0.03 and 0.02 per electron mass.
The relaxation and the bands in r²SCAN+rVV10 took 5814 s on 60 CPU cores (Intel(R) Xeon(R) Processor), not counting earlier runs of it.
In our DFT code, on that code's own k-mesh, r²SCAN without rVV10 gives a gap of 3.03 eV and the hybrid with 39.9% exact exchange 5.49 eV. That share is 1/ε∞, with ε∞ = 2.51 from r²SCAN's linear response for S103, since this one's own ε∞ wasn't calculated. Adding the shift gives 5.46 eV.

F2-7, an ordering of polymorph F2, has 60 atoms in the cell that was calculated.
Its relaxation, from the learned potential's structure, with the volume in Å³/atom, the pressure in GPa, the largest force in eV/Å and the energy in meV/atom above the last step's:
15.210 +0.21 0.578 +0.98
14.908 +1.06 0.561 +1.12
15.089 -0.04 0.084 +0.08
15.066 +0.03 0.050 +0.04
15.083 +0.07 0.027 0.00
Relaxed:
P1; a 8.100, b 9.841, c 12.662, α 81.2, β 81.5, γ 65.7
K 0.433 0.390 0.890
K 0.111 0.231 0.465
K 0.929 0.389 0.882
K 0.603 0.236 0.464
K 0.383 0.618 0.606
K 0.726 0.766 0.031
K 0.880 0.624 0.608
K 0.199 0.762 0.029
K 0.778 0.962 0.285
K 0.158 0.001 0.745
K 0.294 0.940 0.310
K 0.659 0.003 0.746
Mg 0.826 0.071 0.959
Mg 0.769 0.311 0.678
Mg 0.045 0.695 0.818
Mg 0.492 0.931 0.536
Zn 0.547 0.690 0.820
Zn 0.269 0.312 0.679
Zn 0.990 0.933 0.532
Sn 0.627 0.418 0.140
Sn 0.317 0.066 0.998
Sn 0.096 0.440 0.155
Sn 0.199 0.576 0.355
Sn 0.730 0.577 0.359
F 0.472 0.546 0.384
F 0.461 0.058 0.405
F 0.230 0.433 0.533
F 0.365 0.442 0.105
F 0.580 0.084 0.953
F 0.574 0.739 0.464
F 0.437 0.884 0.890
F 0.625 0.758 0.242
F 0.611 0.253 0.252
F 0.790 0.200 0.821
F 0.572 0.578 0.967
F 0.726 0.264 0.029
F 0.932 0.891 0.877
F 0.061 0.594 0.965
F 0.866 0.935 0.087
F 0.800 0.693 0.818
F 0.518 0.315 0.679
F 0.168 0.306 0.027
F 0.385 0.116 0.618
F 0.067 0.077 0.947
F 0.293 0.692 0.820
F 0.752 0.431 0.538
F 0.521 0.808 0.675
F 0.157 0.500 0.754
F 0.875 0.123 0.612
F 0.026 0.802 0.673
F 0.296 0.190 0.841
F 0.741 0.924 0.540
F 0.902 0.691 0.388
F 0.660 0.499 0.749
F 0.181 0.240 0.244
F 0.020 0.308 0.683
F 0.241 0.939 0.540
F 0.195 0.750 0.238
F 0.955 0.061 0.397
F 0.149 0.736 0.459
K has 6 to 12 F at 2.53–3.11 Å (uncounted ones from 3.17); Mg has 6 F at 1.90–2.04 Å; Zn has 6 F at 1.94–2.20 Å; Sn has 3 or 5 F at 2.01–2.48 Å (uncounted ones from 2.47).
By those neighbours, the K polyhedra share corners, edges and faces with one another and form a three-dimensional network; the Mg polyhedra share corners with one another and form isolated groups; no two Zn share an anion; the Sn polyhedra share corners with one another and form isolated groups and chains. All the bonds between cations and anions together form a three-dimensional network.

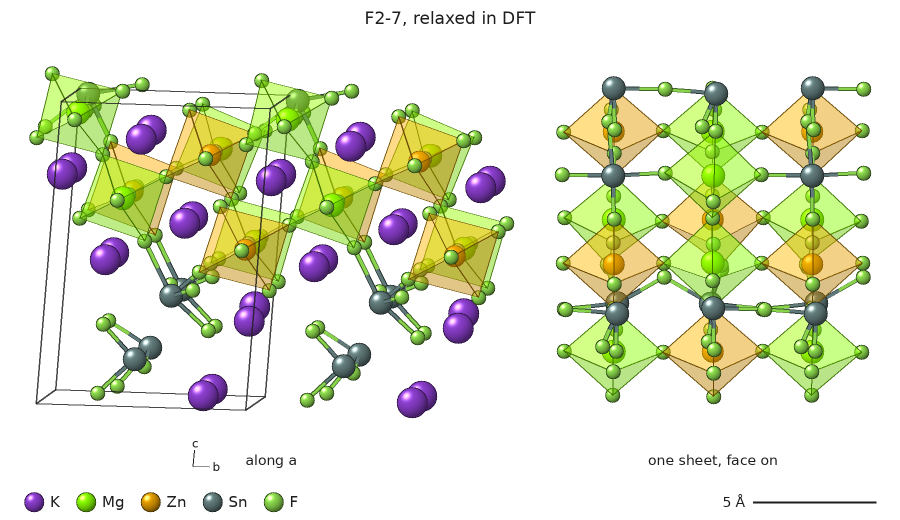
F2-7, relaxed in DFT, seen along a (left) and as one sheet, face on (right), with its conventional cell outlined. Polyhedra are drawn round Mg and Zn, and the bonds of K are left out.

Volume 15.08 Å³/atom. Energy +2.8 meV/atom above DFT's lowest, where the learned potential had +1.0 above its own lowest of these.
On the final k-mesh, 3×3×2, the largest force is 0.022 eV/Å.
The gap is 2.96 eV, and the smallest direct one 3.09 eV.
The valence top lies at k = (-0.333, 0.333, 0.000) in the calculated cell's axes, and is 47% F p, 34% Sn s and 15% Sn p. Its inverse masses along x, y and z are 0.53, 0.03 and 0.07 per electron mass.
The conduction bottom lies at k = (0.000, 0.000, 0.500) in the calculated cell's axes, and is 55% Sn p, 21% F p, 11% Sn s, 4% Sn d and 4% F s. Its inverse masses along x, y and z are -0.25, 0.09 and 0.01 per electron mass.
The relaxation and the bands in r²SCAN+rVV10 took 3217 s on 60 CPU cores (Intel(R) Xeon(R) Processor).
In our DFT code, on that code's own k-mesh, r²SCAN without rVV10 gives a gap of 2.99 eV and the hybrid with 39.9% exact exchange 5.42 eV. That share is 1/ε∞, with ε∞ = 2.51 from r²SCAN's linear response for S103, since this one's own ε∞ wasn't calculated. Adding the shift gives 5.39 eV.
The density of states per eV and atom, smeared by 0.1 eV, against the energy in eV from the valence top. An orbital's share counts only what lies in the atoms' spheres. Energies with no states are left out. Columns: total, F p, K s, K d, Zn d.
-8.0: 0.02 0.01 0.00 0.00 0.00
-7.8: 0.19 0.09 0.00 0.00 0.00
-7.6: 0.13 0.06 0.00 0.00 0.00
-7.4: 0.02 0.01 0.00 0.00 0.00
-7.2: 0.14 0.06 0.00 0.00 0.00
-7.0: 0.11 0.06 0.00 0.00 0.00
-6.8: 0.06 0.03 0.00 0.00 0.00
-6.6: 0.04 0.02 0.00 0.00 0.00
-6.4: 0.20 0.11 0.00 0.00 0.03
-6.2: 0.29 0.15 0.00 0.00 0.07
-6.0: 0.37 0.19 0.00 0.00 0.10
-5.8: 0.52 0.28 0.00 0.00 0.11
-5.6: 0.56 0.30 0.00 0.00 0.12
-5.4: 0.55 0.29 0.00 0.00 0.12
-5.2: 1.07 0.47 0.01 0.00 0.38
-5.0: 0.96 0.50 0.00 0.00 0.24
-4.8: 0.87 0.51 0.00 0.00 0.15
-4.6: 0.77 0.53 0.00 0.00 0.04
-4.4: 0.84 0.60 0.00 0.00 0.04
-4.2: 0.81 0.57 0.01 0.00 0.04
-4.0: 0.93 0.66 0.01 0.00 0.05
-3.8: 1.04 0.73 0.01 0.00 0.07
-3.6: 1.28 0.91 0.01 0.01 0.09
-3.4: 1.55 1.14 0.01 0.01 0.09
-3.2: 1.94 1.46 0.00 0.01 0.12
-3.0: 1.53 1.17 0.00 0.01 0.10
-2.8: 1.03 0.80 0.00 0.00 0.06
-2.6: 0.68 0.50 0.00 0.00 0.07
-2.4: 0.78 0.54 0.00 0.00 0.11
-2.2: 0.72 0.48 0.00 0.00 0.12
-2.0: 0.30 0.17 0.00 0.00 0.06
-1.8: 0.04 0.02 0.00 0.00 0.01
-1.6: 0.13 0.07 0.00 0.00 0.05
-1.4: 0.05 0.02 0.00 0.00 0.01
-1.2: 0.09 0.04 0.00 0.00 0.00
-1.0: 0.05 0.02 0.00 0.00 0.00
-0.8: 0.06 0.02 0.00 0.00 0.00
-0.6: 0.12 0.04 0.00 0.00 0.00
-0.4: 0.13 0.04 0.00 0.00 0.00
-0.2: 0.06 0.02 0.00 0.00 0.00
0.0: 0.11 0.03 0.00 0.00 0.00
0.2: 0.01 0.00 0.00 0.00 0.00
2.8: 0.01 0.00 0.00 0.00 0.00
3.0: 0.09 0.01 0.00 0.00 0.00
3.2: 0.06 0.01 0.00 0.00 0.00
3.8: 0.01 0.00 0.00 0.00 0.00
4.0: 0.04 0.00 0.00 0.00 0.00
4.2: 0.09 0.01 0.00 0.00 0.00
4.4: 0.19 0.02 0.01 0.00 0.00
4.6: 0.13 0.02 0.01 0.00 0.00
4.8: 0.06 0.01 0.00 0.00 0.00
5.0: 0.14 0.02 0.01 0.00 0.00
5.2: 0.17 0.02 0.01 0.00 0.00
5.4: 0.19 0.02 0.01 0.00 0.00
5.6: 0.15 0.02 0.01 0.00 0.00
5.8: 0.13 0.02 0.01 0.00 0.00
6.0: 0.14 0.02 0.01 0.00 0.00
6.2: 0.19 0.02 0.01 0.01 0.00
6.4: 0.20 0.03 0.01 0.01 0.00
6.6: 0.18 0.03 0.01 0.01 0.00
6.8: 0.18 0.03 0.01 0.01 0.00
7.0: 0.13 0.02 0.01 0.01 0.00
7.2: 0.05 0.01 0.00 0.00 0.00
7.4: 0.12 0.01 0.01 0.01 0.00
7.6: 0.20 0.02 0.02 0.02 0.00
7.8: 0.13 0.01 0.01 0.01 0.00
8.0: 0.17 0.01 0.02 0.02 0.00
8.2: 0.23 0.02 0.03 0.03 0.00
8.4: 0.33 0.03 0.04 0.06 0.00
8.6: 0.37 0.03 0.04 0.09 0.00
8.8: 0.39 0.03 0.04 0.12 0.00
9.0: 0.53 0.04 0.05 0.17 0.00
9.2: 0.65 0.04 0.06 0.22 0.00
9.4: 0.60 0.04 0.04 0.22 0.00
9.6: 0.61 0.04 0.04 0.23 0.00
9.8: 0.62 0.04 0.04 0.25 0.00
10.0: 0.55 0.04 0.03 0.22 0.00
10.2: 0.54 0.04 0.04 0.23 0.00
10.4: 0.61 0.04 0.04 0.28 0.00
10.6: 0.75 0.05 0.04 0.36 0.00
10.8: 0.82 0.05 0.04 0.44 0.00
11.0: 0.84 0.05 0.04 0.48 0.00

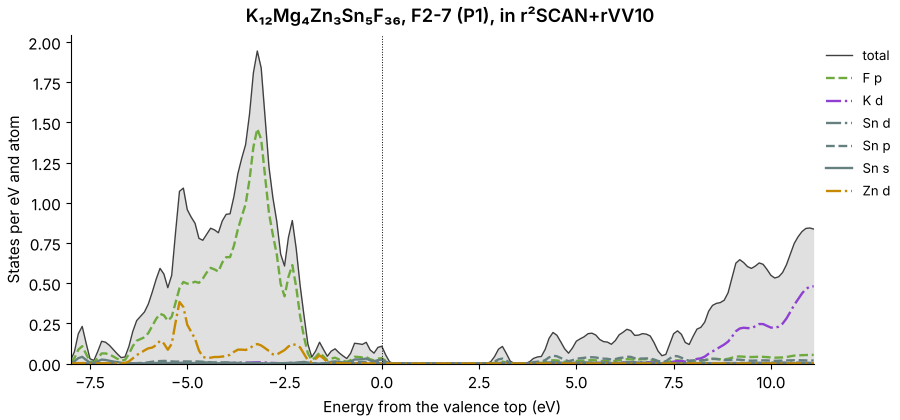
Density of states of F2-7, smeared by 0.1 eV. The gap on the k-mesh is 2.96 eV. The valence top has most weight on F p, and the conduction bottom on Sn p. No bands along a path were calculated for this cell of 60 atoms.

F3-1, one ordering of polymorph F3, has 60 atoms in the cell that was calculated.
Its relaxation, from the learned potential's structure, with the volume in Å³/atom, the pressure in GPa, the largest force in eV/Å and the energy in meV/atom above the last step's:
15.404 +0.17 0.467 +1.30
15.166 +0.70 0.494 +1.07
15.187 +0.13 0.153 +0.15
15.224 -0.16 0.077 +0.10
15.210 -0.09 0.036 0.00
Relaxed:
P1; a 8.033, b 8.097, c 14.873, α 75.6, β 77.3, γ 89.9
K 0.473 0.979 0.047
K 0.925 0.449 0.047
K 0.474 0.457 0.050
K 0.833 0.329 0.337
K 0.709 0.198 0.615
K 0.232 0.707 0.616
K 0.725 0.715 0.604
K 0.934 0.993 0.045
K 0.338 0.336 0.335
K 0.835 0.843 0.336
K 0.336 0.838 0.336
K 0.231 0.210 0.609
Mg 0.642 0.150 0.195
Mg 0.647 0.653 0.193
Mg 0.146 0.153 0.192
Mg 0.527 0.022 0.475
Zn 0.028 0.024 0.478
Zn 0.530 0.523 0.474
Zn 0.028 0.523 0.474
Sn 0.357 0.857 0.823
Sn 0.148 0.665 0.162
Sn 0.772 0.786 0.853
Sn 0.289 0.313 0.885
Sn 0.892 0.376 0.788
F 0.688 0.204 0.058
F 0.566 0.586 0.333
F 0.239 0.007 0.924
F 0.082 0.083 0.333
F 0.144 0.915 0.193
F 0.644 0.402 0.193
F 0.644 0.900 0.197
F 0.143 0.387 0.200
F 0.898 0.155 0.188
F 0.392 0.150 0.197
F 0.874 0.640 0.216
F 0.410 0.658 0.183
F 0.972 0.977 0.616
F 0.733 0.724 0.054
F 0.947 0.638 0.753
F 0.221 0.222 0.048
F 0.228 0.545 0.926
F 0.494 0.462 0.612
F 0.748 0.525 0.914
F 0.553 0.043 0.791
F 0.161 0.377 0.746
F 0.493 0.771 0.936
F 0.020 0.283 0.917
F 0.609 0.722 0.774
F 0.591 0.089 0.334
F 0.946 0.443 0.622
F 0.112 0.601 0.314
F 0.465 0.959 0.613
F 0.529 0.269 0.472
F 0.031 0.769 0.475
F 0.033 0.282 0.466
F 0.530 0.780 0.470
F 0.284 0.025 0.470
F 0.775 0.023 0.474
F 0.272 0.521 0.479
F 0.790 0.532 0.459
K has 8 to 12 F at 2.51–3.11 Å (uncounted ones from 3.08); Mg has 6 F at 1.92–2.04 Å; Zn has 6 F at 1.93–2.25 Å; Sn has 4 or 5 F at 2.07–2.45 Å.
By those neighbours, the K polyhedra share corners and faces with one another and form sheets; the Mg polyhedra share corners with one another and form sheets; the Zn polyhedra share corners with one another and form sheets; the Sn polyhedra share corners and edges with one another and form isolated groups and chains. All the bonds between cations and anions together form a three-dimensional network.

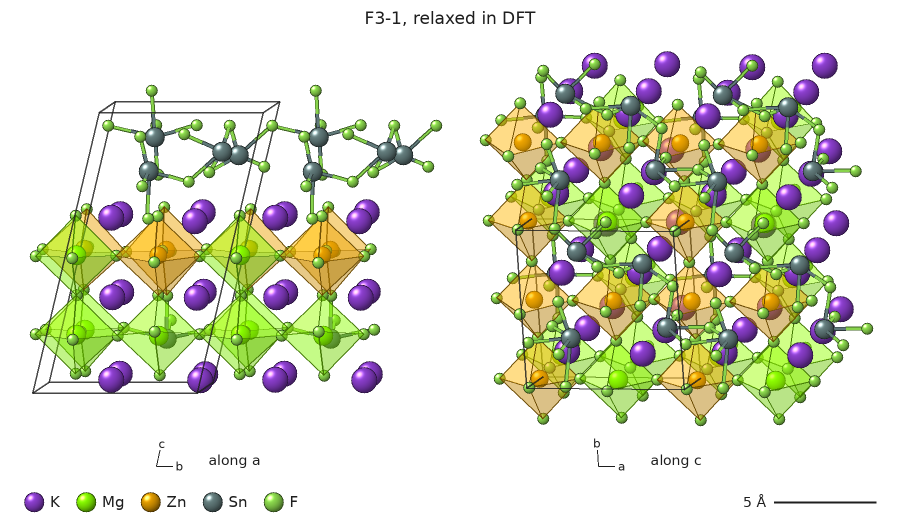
F3-1, relaxed in DFT, seen along a (left) and along c (right), with its conventional cell outlined. Polyhedra are drawn round Mg and Zn, and the bonds of K are left out.

Volume 15.21 Å³/atom. Energy +2.2 meV/atom above DFT's lowest, where the learned potential had +0.9 above its own lowest of these.
On the final k-mesh, 3×3×2, the largest force is 0.034 eV/Å.
The gap is 4.15 eV, and direct.
The valence top lies at k = (0.000, 0.000, 0.500) in the calculated cell's axes, and is 50% F p, 33% Sn s and 14% Sn p. Its inverse masses along x, y and z are 0.34, 0.49 and 0.06 per electron mass.
The conduction bottom lies at k = (0.000, 0.000, 0.500) in the calculated cell's axes, and is 51% Sn p, 23% F p, 6% K s, 6% F s and 5% Sn d. Its inverse masses along x, y and z are 0.74, 0.98 and 0.04 per electron mass.
The relaxation and the bands in r²SCAN+rVV10 took 64.73 CPU core-hours.
In our DFT code, on that code's own k-mesh, r²SCAN without rVV10 gives a gap of 4.23 eV and the hybrid with 39.9% exact exchange 6.83 eV. That share is 1/ε∞, with ε∞ = 2.51 from r²SCAN's linear response for S103, since this one's own ε∞ wasn't calculated. Adding the shift gives 6.76 eV.
The density of states per eV and atom, smeared by 0.1 eV, against the energy in eV from the valence top. An orbital's share counts only what lies in the atoms' spheres. Energies with no states are left out. Columns: total, F p, Zn d, Sn p.
-7.6: 0.03 0.01 0.00 0.00
-7.4: 0.25 0.11 0.00 0.00
-7.2: 0.07 0.03 0.00 0.00
-7.0: 0.11 0.05 0.00 0.00
-6.8: 0.08 0.04 0.00 0.00
-6.6: 0.16 0.08 0.01 0.00
-6.4: 0.23 0.11 0.02 0.00
-6.2: 0.18 0.09 0.04 0.00
-6.0: 0.11 0.06 0.03 0.00
-5.8: 0.24 0.14 0.03 0.01
-5.6: 0.25 0.14 0.05 0.00
-5.4: 0.56 0.31 0.11 0.01
-5.2: 0.61 0.31 0.16 0.01
-5.0: 0.65 0.32 0.19 0.01
-4.8: 0.68 0.39 0.12 0.02
-4.6: 1.01 0.53 0.25 0.02
-4.4: 1.03 0.55 0.25 0.01
-4.2: 0.94 0.59 0.13 0.01
-4.0: 0.97 0.68 0.05 0.01
-3.8: 0.86 0.62 0.03 0.01
-3.6: 0.96 0.69 0.05 0.00
-3.4: 1.12 0.81 0.07 0.00
-3.2: 1.39 1.02 0.08 0.00
-3.0: 1.54 1.13 0.11 0.00
-2.8: 1.85 1.36 0.16 0.00
-2.6: 1.55 1.17 0.13 0.00
-2.4: 0.85 0.65 0.05 0.00
-2.2: 0.57 0.44 0.03 0.00
-2.0: 0.75 0.55 0.07 0.00
-1.8: 0.37 0.25 0.06 0.00
-1.6: 0.05 0.03 0.01 0.00
-1.4: 0.23 0.11 0.07 0.00
-1.2: 0.23 0.11 0.07 0.00
-1.0: 0.14 0.07 0.04 0.00
-0.8: 0.15 0.06 0.02 0.01
-0.6: 0.11 0.04 0.00 0.01
-0.4: 0.10 0.04 0.00 0.01
-0.2: 0.18 0.06 0.00 0.02
0.0: 0.13 0.04 0.00 0.01
4.0: 0.01 0.00 0.00 0.00
4.2: 0.05 0.00 0.00 0.01
4.4: 0.12 0.01 0.00 0.03
4.6: 0.12 0.01 0.00 0.03
4.8: 0.13 0.01 0.00 0.03
5.0: 0.17 0.02 0.00 0.04
5.2: 0.19 0.02 0.00 0.05
5.4: 0.20 0.02 0.00 0.05
5.6: 0.17 0.02 0.00 0.04
5.8: 0.15 0.02 0.00 0.04
6.0: 0.24 0.03 0.00 0.06

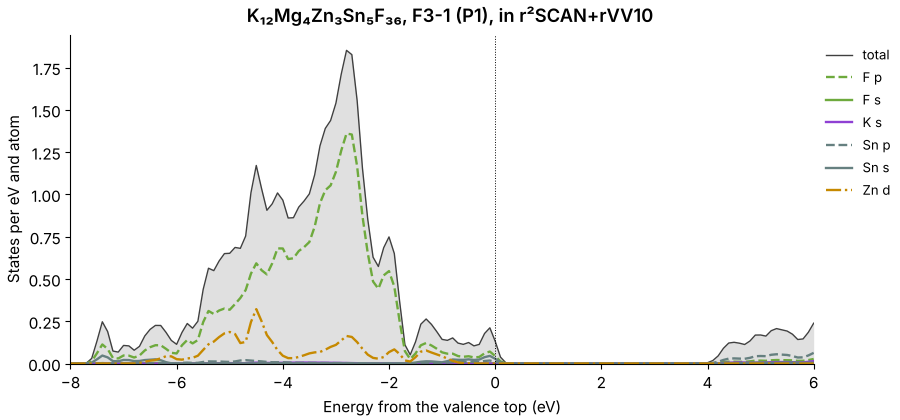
Density of states of F3-1, smeared by 0.1 eV. The gap on the k-mesh is 4.15 eV. The valence top has most weight on F p, and the conduction bottom on Sn p. No bands along a path were calculated for this cell of 60 atoms.

F3-43, an ordering of polymorph F3, has 60 atoms in the cell that was calculated.
Relaxed:
P1; a 7.838, b 8.060, c 15.136, α 75.5, β 77.9, γ 89.7
K 0.442 0.984 0.040
K 0.962 0.467 0.049
K 0.451 0.462 0.041
K 0.838 0.333 0.338
K 0.720 0.196 0.617
K 0.231 0.703 0.619
K 0.732 0.713 0.607
K 0.964 0.986 0.050
K 0.333 0.323 0.343
K 0.842 0.839 0.339
K 0.333 0.843 0.344
K 0.230 0.201 0.615
Mg 0.648 0.151 0.194
Mg 0.150 0.153 0.196
Mg 0.534 0.021 0.476
Mg 0.032 0.021 0.479
Zn 0.533 0.518 0.483
Zn 0.030 0.517 0.483
Zn 0.128 0.652 0.197
Sn 0.599 0.659 0.186
Sn 0.362 0.854 0.818
Sn 0.782 0.792 0.852
Sn 0.302 0.316 0.871
Sn 0.884 0.374 0.804
F 0.685 0.193 0.060
F 0.574 0.577 0.339
F 0.238 0.026 0.907
F 0.087 0.085 0.337
F 0.151 0.904 0.198
F 0.659 0.396 0.189
F 0.659 0.904 0.206
F 0.152 0.400 0.199
F 0.902 0.155 0.193
F 0.395 0.148 0.203
F 0.863 0.644 0.204
F 0.196 0.715 0.066
F 0.979 0.966 0.614
F 0.747 0.741 0.044
F 0.963 0.631 0.760
F 0.217 0.221 0.055
F 0.243 0.555 0.906
F 0.496 0.459 0.618
F 0.757 0.527 0.918
F 0.568 0.040 0.786
F 0.167 0.358 0.754
F 0.504 0.779 0.929
F 0.024 0.293 0.919
F 0.618 0.712 0.775
F 0.594 0.093 0.335
F 0.954 0.443 0.625
F 0.111 0.591 0.332
F 0.474 0.954 0.612
F 0.533 0.267 0.476
F 0.035 0.773 0.478
F 0.034 0.271 0.474
F 0.535 0.777 0.471
F 0.284 0.023 0.473
F 0.784 0.021 0.474
F 0.278 0.516 0.485
F 0.792 0.529 0.463
K has 8 to 12 F at 2.51–3.11 Å (uncounted ones from 3.17); Mg has 6 F at 1.93–2.03 Å; Zn has 5 or 6 F at 1.88–2.17 Å; Sn has 4 or 5 F at 2.07–2.41 Å.
By those neighbours, the K polyhedra share corners, edges and faces with one another and form sheets; the Mg polyhedra share corners with one another and form chains; the Zn polyhedra share corners with one another and form chains; the Sn polyhedra share corners and edges with one another and form isolated groups and chains. All the bonds between cations and anions together form a three-dimensional network.
Volume 15.06 Å³/atom. Energy +9.6 meV/atom above DFT's lowest, where the learned potential had +9.4 above its own lowest of these.
On the final k-mesh, 3×3×2, the largest force is 0.020 eV/Å.
The gap is 4.06 eV, and the smallest direct one 4.08 eV.
The valence top lies at k = (0.000, 0.000, 0.500) in the calculated cell's axes, and is 51% F p, 33% Sn s and 13% Sn p. Its inverse masses along x, y and z are 0.44, 0.58 and 0.16 per electron mass.
The conduction bottom lies at k = (0.000, 0.000, 0.000) in the calculated cell's axes, and is 56% Sn p, 15% K s, 11% F p, 8% F s and 4% Zn s. Its inverse masses along x, y and z are -0.49, 0.74 and 0.27 per electron mass.
The relaxation and the bands in r²SCAN+rVV10 took 18332 s on 60 CPU cores (Intel(R) Xeon(R) Processor).
In our DFT code, on that code's own k-mesh, r²SCAN without rVV10 gives a gap of 4.13 eV and the hybrid with 39.9% exact exchange 6.79 eV. That share is 1/ε∞, with ε∞ = 2.51 from r²SCAN's linear response for S103, since this one's own ε∞ wasn't calculated. Adding the shift gives 6.72 eV.

F3-6, an ordering of polymorph F3, has 60 atoms in the cell that was calculated.
Relaxed:
P1; a 8.018, b 8.100, c 14.864, α 75.6, β 77.4, γ 89.8
K 0.470 0.979 0.047
K 0.925 0.447 0.047
K 0.474 0.456 0.049
K 0.830 0.327 0.338
K 0.711 0.197 0.616
K 0.230 0.709 0.616
K 0.727 0.716 0.604
K 0.935 0.994 0.044
K 0.339 0.336 0.335
K 0.834 0.844 0.336
K 0.337 0.837 0.336
K 0.230 0.208 0.610
Mg 0.030 0.024 0.475
Mg 0.641 0.149 0.195
Mg 0.145 0.152 0.194
Mg 0.527 0.022 0.475
Zn 0.647 0.653 0.191
Zn 0.530 0.522 0.477
Zn 0.029 0.523 0.473
Sn 0.356 0.855 0.824
Sn 0.145 0.664 0.162
Sn 0.771 0.787 0.852
Sn 0.288 0.313 0.884
Sn 0.891 0.377 0.787
F 0.687 0.204 0.057
F 0.561 0.584 0.335
F 0.238 0.006 0.924
F 0.081 0.083 0.334
F 0.143 0.913 0.194
F 0.643 0.397 0.192
F 0.644 0.904 0.197
F 0.143 0.387 0.200
F 0.897 0.154 0.189
F 0.391 0.149 0.197
F 0.874 0.635 0.222
F 0.406 0.659 0.180
F 0.975 0.976 0.613
F 0.739 0.727 0.051
F 0.945 0.639 0.752
F 0.219 0.221 0.048
F 0.228 0.544 0.925
F 0.496 0.462 0.613
F 0.751 0.527 0.914
F 0.553 0.040 0.790
F 0.160 0.378 0.746
F 0.493 0.771 0.936
F 0.018 0.284 0.917
F 0.605 0.716 0.775
F 0.590 0.089 0.334
F 0.947 0.444 0.621
F 0.116 0.600 0.315
F 0.466 0.959 0.613
F 0.529 0.269 0.473
F 0.031 0.774 0.474
F 0.033 0.277 0.467
F 0.530 0.780 0.471
F 0.280 0.025 0.470
F 0.779 0.023 0.474
F 0.271 0.520 0.481
F 0.791 0.532 0.459
K has 8 to 12 F at 2.52–3.10 Å (uncounted ones from 3.05); Mg has 6 F at 1.93–2.04 Å; Zn has 6 F at 1.93–2.23 Å; Sn has 4 or 5 F at 2.07–2.43 Å.
By those neighbours, the K polyhedra share corners and faces with one another and form sheets; the Mg polyhedra share corners with one another and form chains; the Zn polyhedra share corners with one another and form chains; the Sn polyhedra share corners and edges with one another and form isolated groups and chains. All the bonds between cations and anions together form a three-dimensional network.
Volume 15.19 Å³/atom. Energy +3.2 meV/atom above DFT's lowest, where the learned potential had +1.5 above its own lowest of these.
On the final k-mesh, 3×3×2, the largest force is 0.019 eV/Å.
The gap is 4.12 eV, and direct.
The valence top lies at k = (0.000, 0.000, 0.500) in the calculated cell's axes, and is 50% F p, 31% Sn s, 13% Sn p and 3% Zn d. Its inverse masses along x, y and z are 0.41, 0.39 and 0.14 per electron mass.
The conduction bottom lies at k = (0.000, 0.000, 0.500) in the calculated cell's axes, and is 51% Sn p, 23% F p, 6% K s, 6% F s and 5% Sn d. Its inverse masses along x, y and z are 0.70, 0.97 and 0.04 per electron mass.
The relaxation and the bands in r²SCAN+rVV10 took 74.6 CPU core-hours.
In our DFT code, on that code's own k-mesh, r²SCAN without rVV10 gives a gap of 4.20 eV and the hybrid with 39.9% exact exchange 6.82 eV. That share is 1/ε∞, with ε∞ = 2.51 from r²SCAN's linear response for S103, since this one's own ε∞ wasn't calculated. Adding the shift gives 6.74 eV.

S103, an ordered state, has 60 atoms in the cell that was calculated.
Its relaxation, from the learned potential's structure, with the volume in Å³/atom, the pressure in GPa, the largest force in eV/Å and the energy in meV/atom above the last step's:
14.433 +0.16 0.432 +0.82
14.146 +1.15 0.427 +1.10
14.334 -0.01 0.057 +0.03
14.329 +0.01 0.026 0.00
Relaxed:
P1; a 7.066, b 11.194, c 12.130, α 70.6, β 80.1, γ 72.3
K 0.768 0.108 0.266
K 0.213 0.037 0.998
K 0.319 0.182 0.515
K 0.148 0.717 0.253
K 0.609 0.649 0.993
K 0.051 0.558 0.760
K 0.721 0.791 0.520
K 0.672 0.954 0.735
K 0.958 0.416 0.257
K 0.428 0.342 0.004
K 0.870 0.269 0.753
K 0.499 0.485 0.510
Mg 0.812 0.179 0.510
Mg 0.463 0.414 0.255
Mg 0.115 0.641 0.003
Mg 0.919 0.339 0.012
Zn 0.373 0.258 0.761
Zn 0.557 0.569 0.758
Zn 0.005 0.486 0.503
Sn 0.190 0.895 0.786
Sn 0.738 0.995 0.017
Sn 0.188 0.838 0.511
Sn 0.282 0.077 0.271
Sn 0.634 0.755 0.242
F 0.578 0.151 0.881
F 0.184 0.373 0.636
F 0.633 0.305 0.384
F 0.286 0.529 0.130
F 0.693 0.381 0.132
F 0.149 0.296 0.891
F 0.598 0.223 0.632
F 0.231 0.448 0.378
F 0.210 0.795 0.992
F 0.291 0.102 0.762
F 0.709 0.041 0.502
F 0.378 0.264 0.252
F 0.982 0.767 0.854
F 0.373 0.929 0.547
F 0.129 0.967 0.222
F 0.092 0.228 0.145
F 0.456 0.094 0.101
F 0.953 0.019 0.858
F 0.992 0.047 0.634
F 0.021 0.159 0.381
F 0.009 0.495 0.002
F 0.665 0.713 0.752
F 0.095 0.639 0.500
F 0.788 0.856 0.299
F 0.749 0.447 0.882
F 0.332 0.680 0.648
F 0.817 0.602 0.368
F 0.575 0.901 0.956
F 0.897 0.676 0.125
F 0.342 0.594 0.890
F 0.770 0.529 0.624
F 0.438 0.745 0.419
F 0.830 0.188 0.016
F 0.462 0.415 0.757
F 0.914 0.329 0.512
F 0.542 0.567 0.258
K has 7 to 12 F at 2.51–3.10 Å (uncounted ones from 3.11); Mg has 6 F at 1.94–2.05 Å; Zn has 6 F at 1.96–2.10 Å; Sn has 3 to 5 F at 2.06–2.44 Å.
By those neighbours, the K polyhedra share corners, edges and faces with one another and form a three-dimensional network; the Mg polyhedra share corners with one another and form chains; the Zn polyhedra share corners with one another and form chains; the Sn polyhedra share corners with one another and form isolated groups. All the bonds between cations and anions together form a three-dimensional network.

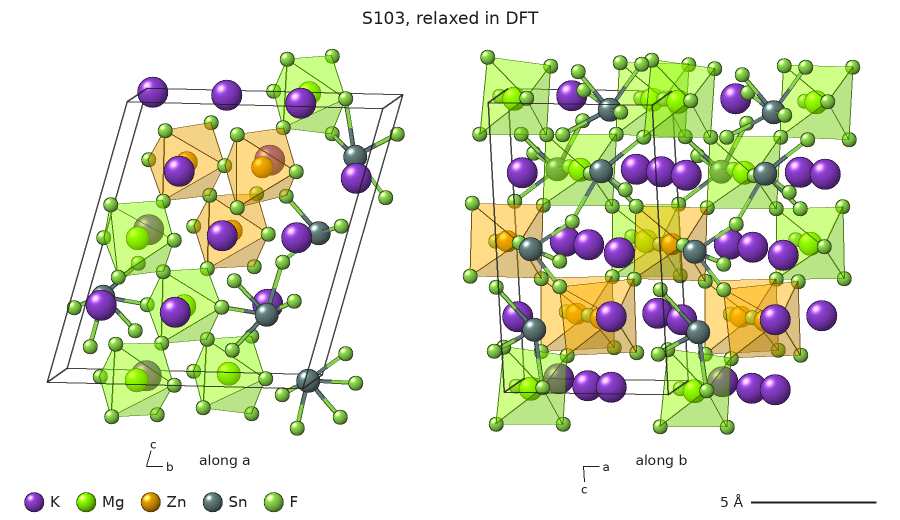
S103, relaxed in DFT, seen along a (left) and along b (right), with its conventional cell outlined. Polyhedra are drawn round Mg and Zn, and the bonds of K are left out.

Volume 14.33 Å³/atom. Energy 0.0 meV/atom above DFT's lowest, where the learned potential had +2.2 above its own lowest of these.
On the final k-mesh, 4×3×2, the largest force is 0.026 eV/Å.
The gap is 3.46 eV, and the smallest direct one 3.47 eV.
The valence top lies at k = (0.250, 0.333, 0.500) in the calculated cell's axes, and is 46% F p, 38% Sn s and 11% Sn p. Its inverse masses along x, y and z are 0.04, 0.06 and 0.08 per electron mass.
The conduction bottom lies at k = (0.500, 0.333, 0.000) in the calculated cell's axes, and is 56% Sn p, 24% F p, 4% K s, 4% Sn d and 3% F s. Its inverse masses along x, y and z are 0.21, 0.02 and 0.02 per electron mass.
The relaxation and the bands in r²SCAN+rVV10 took 4152 s on 60 CPU cores (AMD EPYC).
In our DFT code, on that code's own k-mesh, r²SCAN without rVV10 gives a gap of 3.50 eV and the hybrid with 39.9% exact exchange 6.07 eV. That share is 1/ε∞, with ε∞ = 2.51 from r²SCAN's linear response for this state. Adding the shift gives 6.03 eV.
The density of states per eV and atom, smeared by 0.1 eV, against the energy in eV from the valence top. An orbital's share counts only what lies in the atoms' spheres. Energies with no states are left out. Columns: total, F p, K s, K d, Zn d, Sn p.
-8.0: 0.11 0.05 0.00 0.00 0.00 0.00
-7.8: 0.21 0.10 0.00 0.00 0.00 0.00
-7.6: 0.06 0.03 0.00 0.00 0.00 0.00
-7.4: 0.16 0.07 0.00 0.00 0.00 0.00
-7.2: 0.13 0.06 0.00 0.00 0.01 0.00
-7.0: 0.05 0.03 0.00 0.00 0.00 0.00
-6.8: 0.12 0.05 0.00 0.00 0.01 0.00
-6.6: 0.07 0.04 0.00 0.00 0.01 0.00
-6.4: 0.20 0.10 0.00 0.00 0.04 0.00
-6.2: 0.31 0.14 0.00 0.00 0.11 0.00
-6.0: 0.30 0.14 0.00 0.00 0.10 0.00
-5.8: 0.33 0.18 0.00 0.00 0.08 0.01
-5.6: 0.46 0.26 0.00 0.00 0.08 0.01
-5.4: 0.77 0.37 0.00 0.00 0.21 0.02
-5.2: 0.98 0.44 0.00 0.00 0.33 0.02
-5.0: 0.95 0.46 0.00 0.00 0.29 0.02
-4.8: 0.79 0.46 0.00 0.00 0.14 0.01
-4.6: 0.87 0.58 0.00 0.00 0.07 0.01
-4.4: 0.83 0.58 0.01 0.00 0.04 0.01
-4.2: 0.96 0.68 0.01 0.00 0.04 0.01
-4.0: 1.04 0.74 0.01 0.00 0.05 0.01
-3.8: 1.03 0.75 0.01 0.00 0.05 0.00
-3.6: 1.29 0.94 0.01 0.01 0.07 0.00
-3.4: 1.61 1.18 0.01 0.01 0.11 0.00
-3.2: 1.94 1.45 0.00 0.01 0.13 0.00
-3.0: 1.88 1.44 0.00 0.01 0.11 0.00
-2.8: 1.31 1.02 0.00 0.00 0.07 0.00
-2.6: 0.71 0.53 0.00 0.00 0.07 0.00
-2.4: 0.43 0.29 0.00 0.00 0.07 0.00
-2.2: 0.28 0.17 0.00 0.00 0.06 0.00
-2.0: 0.15 0.07 0.00 0.00 0.06 0.00
-1.8: 0.08 0.04 0.00 0.00 0.03 0.00
-1.6: 0.09 0.05 0.00 0.00 0.04 0.00
-1.4: 0.03 0.02 0.00 0.00 0.00 0.00
-1.2: 0.11 0.05 0.00 0.00 0.00 0.01
-1.0: 0.12 0.05 0.00 0.00 0.00 0.01
-0.8: 0.13 0.06 0.00 0.00 0.00 0.01
-0.6: 0.10 0.04 0.00 0.00 0.00 0.01
-0.4: 0.02 0.01 0.00 0.00 0.00 0.00
-0.2: 0.15 0.05 0.00 0.00 0.00 0.01
0.0: 0.15 0.05 0.00 0.00 0.00 0.01
0.2: 0.02 0.00 0.00 0.00 0.00 0.00
3.4: 0.09 0.01 0.00 0.00 0.00 0.03
3.6: 0.07 0.01 0.00 0.00 0.00 0.02
4.2: 0.01 0.00 0.00 0.00 0.00 0.00
4.4: 0.08 0.01 0.01 0.00 0.00 0.02
4.6: 0.19 0.02 0.01 0.00 0.00 0.06
4.8: 0.20 0.02 0.01 0.00 0.00 0.06
5.0: 0.15 0.02 0.01 0.00 0.00 0.04
5.2: 0.07 0.01 0.00 0.00 0.00 0.02
5.4: 0.13 0.02 0.01 0.00 0.00 0.03
5.6: 0.19 0.02 0.01 0.00 0.00 0.05
5.8: 0.16 0.02 0.01 0.00 0.00 0.04
6.0: 0.20 0.03 0.01 0.01 0.00 0.05
6.2: 0.18 0.02 0.01 0.01 0.00 0.05
6.4: 0.20 0.03 0.01 0.01 0.00 0.05
6.6: 0.17 0.02 0.01 0.01 0.00 0.04
6.8: 0.19 0.03 0.01 0.01 0.00 0.04
7.0: 0.18 0.03 0.01 0.01 0.00 0.04
7.2: 0.18 0.03 0.01 0.01 0.00 0.04
7.4: 0.17 0.02 0.01 0.01 0.00 0.03
7.6: 0.06 0.01 0.01 0.01 0.00 0.01
7.8: 0.11 0.01 0.02 0.01 0.00 0.01
8.0: 0.13 0.01 0.02 0.02 0.00 0.02
8.2: 0.15 0.01 0.03 0.02 0.00 0.02
8.4: 0.23 0.02 0.04 0.05 0.00 0.01
8.6: 0.34 0.02 0.04 0.10 0.00 0.02
8.8: 0.49 0.03 0.05 0.15 0.00 0.02
9.0: 0.52 0.03 0.05 0.18 0.00 0.02
9.2: 0.59 0.04 0.05 0.22 0.00 0.02
9.4: 0.61 0.04 0.05 0.23 0.00 0.02
9.6: 0.56 0.04 0.04 0.22 0.00 0.02
9.8: 0.58 0.04 0.04 0.24 0.00 0.02
10.0: 0.60 0.04 0.04 0.25 0.00 0.02
10.2: 0.55 0.04 0.03 0.24 0.00 0.02
10.4: 0.59 0.04 0.03 0.27 0.00 0.02
10.6: 0.68 0.05 0.03 0.34 0.00 0.02
10.8: 0.82 0.06 0.03 0.45 0.00 0.02
11.0: 0.85 0.06 0.03 0.48 0.00 0.02
11.2: 0.76 0.05 0.03 0.45 0.00 0.02

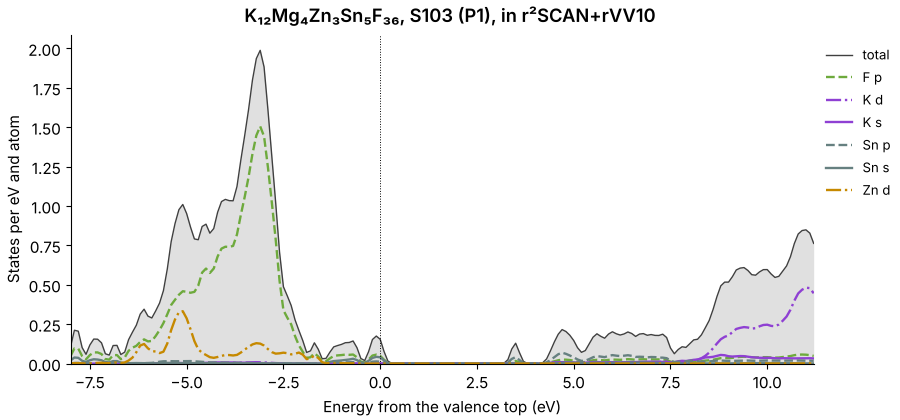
Density of states of S103, smeared by 0.1 eV. The gap on the k-mesh is 3.46 eV. The valence top has most weight on F p, and the conduction bottom on Sn p. No bands along a path were calculated for this cell of 60 atoms.

S114, an ordered state of polymorph S60, has 60 atoms in the cell that was calculated.
Relaxed:
P1; a 7.962, b 8.007, c 15.235, α 89.1, β 75.2, γ 89.8
K 0.051 0.249 0.950
K 0.495 0.191 0.952
K 0.177 0.215 0.663
K 0.636 0.415 0.212
K 0.301 0.723 0.403
K 0.805 0.216 0.403
K 0.300 0.211 0.405
K 0.675 0.213 0.664
K 0.178 0.704 0.662
K 0.672 0.709 0.662
K 0.805 0.720 0.402
K 0.170 0.512 0.207
Mg 0.992 0.466 0.527
Mg 0.361 0.464 0.797
Mg 0.358 0.958 0.795
Mg 0.492 0.463 0.526
Zn 0.860 0.455 0.798
Zn 0.493 0.964 0.527
Zn 0.988 0.965 0.533
Sn 0.533 0.619 0.978
Sn 0.848 0.946 0.831
Sn 0.073 0.760 0.982
Sn 0.660 0.866 0.183
Sn 0.136 0.062 0.193
F 0.254 0.952 0.929
F 0.419 0.459 0.662
F 0.713 0.696 0.078
F 0.903 0.964 0.680
F 0.872 0.210 0.798
F 0.363 0.711 0.794
F 0.348 0.210 0.805
F 0.861 0.700 0.782
F 0.125 0.955 0.779
F 0.595 0.975 0.804
F 0.110 0.459 0.806
F 0.610 0.451 0.790
F 0.056 0.478 0.393
F 0.332 0.467 0.931
F 0.940 0.241 0.229
F 0.230 0.718 0.070
F 0.750 0.439 0.936
F 0.557 0.966 0.391
F 0.207 0.203 0.077
F 0.458 0.697 0.235
F 0.818 0.706 0.231
F 0.474 0.445 0.079
F 0.954 0.950 0.069
F 0.302 0.224 0.238
F 0.437 0.965 0.663
F 0.058 0.970 0.396
F 0.934 0.454 0.660
F 0.559 0.457 0.392
F 0.491 0.709 0.528
F 0.990 0.218 0.531
F 0.988 0.712 0.535
F 0.491 0.217 0.530
F 0.740 0.465 0.530
F 0.242 0.465 0.527
F 0.742 0.964 0.531
F 0.235 0.964 0.538
K has 6 to 12 F at 2.53–3.03 Å; Mg has 6 F at 1.93–2.03 Å; Zn has 6 F at 1.96–2.17 Å; Sn has 3 to 5 F at 2.03–2.42 Å.
By those neighbours, the K polyhedra share corners, edges and faces with one another and form a three-dimensional network; the Mg polyhedra share corners with one another and form sheets; the Zn polyhedra share corners with one another and form isolated groups and chains; the Sn polyhedra share corners with one another and form isolated groups. All the bonds between cations and anions together form a three-dimensional network.
Volume 15.65 Å³/atom. Energy +7.3 meV/atom above DFT's lowest, where the learned potential had +2.4 above its own lowest of these.
On the final k-mesh, 3×3×2, the largest force is 0.017 eV/Å.
The gap is 3.46 eV, and the smallest direct one 3.54 eV.
The valence top lies at k = (0.333, 0.000, 0.000) in the calculated cell's axes, and is 44% F p, 35% Sn s, 13% Sn p and 4% Zn d. Its inverse masses along x, y and z are 0.23, 0.41 and 0.01 per electron mass.
The conduction bottom lies at k = (0.000, 0.000, 0.000) in the calculated cell's axes, and is 54% Sn p, 25% F p, 7% Sn d, 4% K s and 4% F s. Its inverse masses along x, y and z are 1.46, 0.01 and 0.07 per electron mass.
The relaxation and the bands in r²SCAN+rVV10 took 3416 s on 60 CPU cores (Intel(R) Xeon(R) Processor).
In our DFT code, on that code's own k-mesh, r²SCAN without rVV10 gives a gap of 3.50 eV and the hybrid with 39.9% exact exchange 6.01 eV. That share is 1/ε∞, with ε∞ = 2.51 from r²SCAN's linear response for S103, since this one's own ε∞ wasn't calculated. Adding the shift gives 5.97 eV.

S149, an ordering of polymorph F3, has 60 atoms in the cell that was calculated.
Relaxed:
P1; a 8.037, b 8.086, c 14.850, α 75.8, β 77.3, γ 89.9
K 0.471 0.978 0.047
K 0.926 0.449 0.046
K 0.477 0.457 0.049
K 0.830 0.328 0.338
K 0.711 0.201 0.616
K 0.231 0.708 0.615
K 0.727 0.716 0.603
K 0.935 0.991 0.044
K 0.340 0.334 0.336
K 0.834 0.844 0.336
K 0.338 0.839 0.336
K 0.230 0.211 0.609
Mg 0.028 0.025 0.478
Mg 0.643 0.150 0.193
Mg 0.647 0.653 0.193
Mg 0.030 0.524 0.472
Zn 0.531 0.524 0.475
Zn 0.146 0.153 0.193
Zn 0.527 0.022 0.477
Sn 0.357 0.856 0.824
Sn 0.148 0.661 0.164
Sn 0.771 0.788 0.851
Sn 0.288 0.315 0.882
Sn 0.893 0.380 0.784
F 0.689 0.203 0.056
F 0.569 0.585 0.333
F 0.239 0.005 0.926
F 0.081 0.079 0.337
F 0.144 0.910 0.194
F 0.645 0.402 0.192
F 0.645 0.900 0.197
F 0.141 0.387 0.207
F 0.895 0.155 0.188
F 0.396 0.150 0.196
F 0.875 0.639 0.216
F 0.408 0.656 0.186
F 0.973 0.978 0.615
F 0.732 0.723 0.055
F 0.945 0.642 0.750
F 0.223 0.226 0.045
F 0.227 0.545 0.923
F 0.494 0.464 0.613
F 0.753 0.527 0.913
F 0.555 0.040 0.791
F 0.161 0.383 0.744
F 0.493 0.769 0.935
F 0.019 0.282 0.915
F 0.607 0.717 0.774
F 0.592 0.091 0.332
F 0.953 0.449 0.616
F 0.108 0.601 0.319
F 0.464 0.959 0.618
F 0.529 0.274 0.473
F 0.031 0.771 0.475
F 0.033 0.281 0.467
F 0.530 0.777 0.470
F 0.276 0.025 0.472
F 0.783 0.024 0.475
F 0.270 0.522 0.478
F 0.793 0.532 0.461
K has 8 to 12 F at 2.52–3.11 Å (uncounted ones from 3.04); Mg has 6 F at 1.92–2.15 Å; Zn has 6 F at 1.94–2.09 Å; Sn has 4 or 5 F at 2.07–2.44 Å.
By those neighbours, the K polyhedra share corners, edges and faces with one another and form sheets; the Mg polyhedra share corners with one another and form chains; the Zn polyhedra share corners with one another and form isolated groups and chains; the Sn polyhedra share corners and edges with one another and form isolated groups and chains. All the bonds between cations and anions together form a three-dimensional network.
Volume 15.19 Å³/atom. Energy +4.7 meV/atom above DFT's lowest, where the learned potential had +3.0 above its own lowest of these.
On the final k-mesh, 3×3×2, the largest force is 0.035 eV/Å.
The gap is 4.09 eV, and direct.
The valence top lies at k = (0.000, 0.000, 0.500) in the calculated cell's axes, and is 50% F p, 30% Sn s, 13% Sn p and 4% Zn d. Its inverse masses along x, y and z are 0.23, 0.61 and 0.19 per electron mass.
The conduction bottom lies at k = (0.000, 0.000, 0.500) in the calculated cell's axes, and is 51% Sn p, 24% F p, 6% K s, 6% F s and 5% Sn d. Its inverse masses along x, y and z are 0.78, 0.94 and 0.02 per electron mass.
The relaxation and the bands in r²SCAN+rVV10 took 85.95 CPU core-hours.
In our DFT code, on that code's own k-mesh, r²SCAN without rVV10 gives a gap of 4.17 eV and the hybrid with 39.9% exact exchange 6.79 eV. That share is 1/ε∞, with ε∞ = 2.51 from r²SCAN's linear response for S103, since this one's own ε∞ wasn't calculated. Adding the shift gives 6.71 eV.

S2340, an ordered state, has 60 atoms in the cell that was calculated.
Relaxed:
P1; a 9.937, b 9.938, c 11.129, α 99.3, β 99.9, γ 120.0
K 0.740 0.077 0.546
K 0.212 0.225 0.876
K 0.405 0.401 0.527
K 0.826 0.522 0.898
K 0.073 0.740 0.541
K 0.522 0.829 0.897
K 0.258 0.591 0.114
K 0.659 0.658 0.326
K 0.911 0.911 0.120
K 0.319 0.985 0.316
K 0.584 0.257 0.113
K 0.990 0.321 0.318
Mg 0.373 0.702 0.443
Mg 0.029 0.030 0.431
Mg 0.699 0.364 0.439
Mg 0.617 0.954 0.225
Zn 0.553 0.557 0.996
Zn 0.287 0.287 0.208
Zn 0.952 0.615 0.224
Sn 0.859 0.196 0.950
Sn 0.815 0.811 0.690
Sn 0.448 0.122 0.685
Sn 0.201 0.864 0.940
Sn 0.125 0.452 0.684
F 0.413 0.908 0.552
F 0.901 0.066 0.754
F 0.584 0.753 0.547
F 0.703 0.214 0.764
F 0.024 0.399 0.908
F 0.907 0.900 0.541
F 0.078 0.239 0.523
F 0.521 0.359 0.885
F 0.238 0.075 0.519
F 0.356 0.533 0.888
F 0.703 0.706 0.914
F 0.568 0.247 0.549
F 0.741 0.571 0.534
F 0.212 0.706 0.753
F 0.911 0.414 0.547
F 0.093 0.921 0.769
F 0.412 0.024 0.906
F 0.255 0.566 0.551
F 0.891 0.398 0.096
F 0.330 0.496 0.329
F 0.083 0.252 0.088
F 0.161 0.652 0.338
F 0.488 0.829 0.332
F 0.416 0.420 0.107
F 0.581 0.752 0.121
F 0.986 0.824 0.331
F 0.744 0.579 0.118
F 0.821 0.988 0.334
F 0.150 0.151 0.308
F 0.073 0.738 0.120
F 0.243 0.084 0.075
F 0.654 0.156 0.337
F 0.411 0.906 0.107
F 0.490 0.317 0.322
F 0.826 0.481 0.328
F 0.743 0.076 0.124
K has 7 to 12 F at 2.51–3.10 Å (uncounted ones from 3.05); Mg has 6 F at 1.93–2.10 Å; Zn has 6 F at 1.94–2.11 Å; Sn has 4 or 5 F at 2.05–2.46 Å (uncounted ones from 2.55).
By those neighbours, the K polyhedra share corners, edges and faces with one another and form a three-dimensional network; the Mg polyhedra share corners with one another and form isolated groups; the Zn polyhedra share corners with one another and form isolated groups; the Sn polyhedra share corners with one another and form isolated groups. All the bonds between cations and anions together form a three-dimensional network.
Volume 14.96 Å³/atom. Energy +23.1 meV/atom above DFT's lowest, where the learned potential had +21.7 above its own lowest of these.
On the final k-mesh, 3×3×2, the largest force is 0.026 eV/Å.
The gap is 4.14 eV, and direct.
The valence top lies at k = (-0.333, 0.333, 0.000) in the calculated cell's axes, and is 53% F p, 32% Sn s, 8% Sn p and 3% Zn d. Its inverse masses along x, y and z are 0.04, 0.20 and 0.07 per electron mass.
The conduction bottom lies at k = (-0.333, 0.333, 0.000) in the calculated cell's axes, and is 47% Sn p, 22% F p, 12% K s, 6% F s and 4% Zn s. Its inverse masses along x, y and z are -0.04, 0.14 and 0.11 per electron mass.
The relaxation and the bands in r²SCAN+rVV10 took 132.58 CPU core-hours.
In our DFT code, on that code's own k-mesh, r²SCAN without rVV10 gives a gap of 4.19 eV and the hybrid with 39.9% exact exchange 6.93 eV. That share is 1/ε∞, with ε∞ = 2.51 from r²SCAN's linear response for S103, since this one's own ε∞ wasn't calculated. Adding the shift gives 6.88 eV.

S271, an ordered state, assigned to no polymorph, has 60 atoms in the cell that was calculated.
Relaxed:
P1; a 8.091, b 8.152, c 13.932, α 98.1, β 91.7, γ 90.0
K 0.982 0.816 0.960
K 0.983 0.307 0.960
K 0.417 0.811 0.955
K 0.428 0.237 0.665
K 0.432 0.175 0.390
K 0.433 0.673 0.390
K 0.888 0.174 0.380
K 0.416 0.310 0.955
K 0.935 0.744 0.663
K 0.936 0.236 0.663
K 0.428 0.743 0.664
K 0.888 0.671 0.382
Mg 0.175 0.455 0.518
Mg 0.688 0.026 0.812
Mg 0.188 0.523 0.802
Mg 0.188 0.025 0.807
Zn 0.175 0.955 0.517
Zn 0.674 0.457 0.527
Zn 0.675 0.957 0.525
Sn 0.704 0.606 0.147
Sn 0.693 0.532 0.838
Sn 0.159 0.883 0.213
Sn 0.161 0.383 0.215
Sn 0.702 0.100 0.117
F 0.667 0.062 0.959
F 0.168 0.991 0.665
F 0.926 0.591 0.078
F 0.177 0.488 0.660
F 0.937 0.027 0.818
F 0.949 0.522 0.794
F 0.429 0.522 0.796
F 0.439 0.024 0.802
F 0.687 0.787 0.805
F 0.188 0.272 0.803
F 0.188 0.775 0.802
F 0.687 0.260 0.803
F 0.202 0.424 0.373
F 0.211 0.058 0.947
F 0.920 0.900 0.248
F 0.194 0.557 0.940
F 0.498 0.585 0.056
F 0.213 0.915 0.369
F 0.946 0.093 0.089
F 0.920 0.379 0.246
F 0.157 0.145 0.269
F 0.710 0.831 0.070
F 0.710 0.347 0.069
F 0.135 0.644 0.264
F 0.696 0.990 0.668
F 0.649 0.421 0.385
F 0.685 0.495 0.680
F 0.646 0.925 0.385
F 0.929 0.954 0.511
F 0.929 0.455 0.518
F 0.421 0.458 0.531
F 0.421 0.959 0.533
F 0.676 0.706 0.531
F 0.173 0.208 0.515
F 0.173 0.701 0.516
F 0.676 0.211 0.533
K has 8 to 12 F at 2.54–3.18 Å (uncounted ones from 3.06); Mg has 6 F at 1.90–2.05 Å; Zn has 6 F at 1.94–2.11 Å; Sn has 4 or 5 F at 2.01–2.25 Å.
By those neighbours, the K polyhedra share corners, edges and faces with one another and form sheets; the Mg polyhedra share corners with one another and form sheets; the Zn polyhedra share corners with one another and form sheets; the Sn polyhedra share corners with one another and form isolated groups and chains. All the bonds between cations and anions together form sheets.
Volume 15.16 Å³/atom. Energy +5.5 meV/atom above DFT's lowest, where the learned potential had +4.5 above its own lowest of these.
On the final k-mesh, 3×3×2, the largest force is 0.032 eV/Å.
The gap is 3.95 eV, and the smallest direct one 3.97 eV.
The valence top lies at k = (-0.333, 0.333, 0.500) in the calculated cell's axes, and is 52% F p, 31% Sn s and 12% Sn p. Its inverse masses along x, y and z are 0.01, 0.04 and 0.09 per electron mass.
The conduction bottom lies at k = (0.000, 0.000, 0.000) in the calculated cell's axes, and is 44% Sn p, 21% F p, 11% K s, 6% Sn d and 6% F s. Its inverse masses along x, y and z are 1.23, 0.61 and 0.02 per electron mass.
The relaxation and the bands in r²SCAN+rVV10 took 67.88 CPU core-hours.
In our DFT code, on that code's own k-mesh, r²SCAN without rVV10 gives a gap of 4.00 eV and the hybrid with 39.9% exact exchange 6.69 eV. That share is 1/ε∞, with ε∞ = 2.51 from r²SCAN's linear response for S103, since this one's own ε∞ wasn't calculated. Adding the shift gives 6.64 eV.

S30, an ordering of polymorph F1, has 60 atoms in the cell that was calculated.
Relaxed:
P1; a 8.000, b 8.057, c 14.857, α 85.9, β 74.5, γ 89.0
K 0.543 0.281 0.967
K 0.998 0.752 0.943
K 0.545 0.737 0.949
K 0.155 0.790 0.664
K 0.127 0.624 0.191
K 0.298 0.330 0.398
K 0.784 0.832 0.398
K 0.305 0.821 0.394
K 0.663 0.792 0.665
K 0.149 0.292 0.663
K 0.669 0.296 0.661
K 0.796 0.323 0.383
Mg 0.479 0.558 0.527
Mg 0.845 0.517 0.803
Mg 0.836 0.027 0.806
Mg 0.977 0.058 0.527
Zn 0.343 0.527 0.800
Zn 0.475 0.060 0.529
Zn 0.979 0.562 0.521
Sn 0.323 0.037 0.835
Sn 0.020 0.318 0.995
Sn 0.603 0.552 0.186
Sn 0.163 0.095 0.218
Sn 0.752 0.978 0.141
F 0.751 0.004 0.942
F 0.900 0.539 0.665
F 0.196 0.230 0.083
F 0.394 0.024 0.682
F 0.342 0.767 0.820
F 0.841 0.273 0.800
F 0.833 0.769 0.805
F 0.353 0.288 0.777
F 0.081 0.007 0.799
F 0.602 0.027 0.793
F 0.094 0.532 0.794
F 0.589 0.516 0.818
F 0.539 0.563 0.392
F 0.809 0.491 0.940
F 0.767 0.779 0.235
F 0.953 0.494 0.090
F 0.237 0.479 0.941
F 0.050 0.061 0.386
F 0.702 0.747 0.080
F 0.152 0.329 0.260
F 0.898 0.112 0.235
F 0.457 0.511 0.090
F 0.006 0.916 0.086
F 0.413 0.725 0.228
F 0.909 0.043 0.665
F 0.538 0.084 0.390
F 0.423 0.564 0.663
F 0.046 0.598 0.383
F 0.980 0.305 0.520
F 0.477 0.808 0.528
F 0.470 0.309 0.539
F 0.975 0.814 0.530
F 0.725 0.557 0.524
F 0.228 0.558 0.531
F 0.728 0.061 0.530
F 0.221 0.059 0.532
K has 7 to 12 F at 2.53–3.12 Å (uncounted ones from 3.12); Mg has 6 F at 1.93–2.08 Å; Zn has 6 F at 1.97–2.20 Å; Sn has 3 to 5 F at 2.02–2.42 Å (uncounted ones from 2.45).
By those neighbours, the K polyhedra share corners, edges and faces with one another and form a three-dimensional network; the Mg polyhedra share corners with one another and form isolated groups and chains; no two Zn share an anion; the Sn polyhedra share corners with one another and form isolated groups. All the bonds between cations and anions together form a three-dimensional network.
Volume 15.34 Å³/atom. Energy +3.8 meV/atom above DFT's lowest, where the learned potential had +1.1 above its own lowest of these.
On the final k-mesh, 3×3×2, the largest force is 0.024 eV/Å.
The gap is 3.66 eV, and the smallest direct one 3.70 eV.
The valence top lies at k = (0.000, 0.000, 0.500) in the calculated cell's axes, and is 46% F p, 32% Sn s, 12% Sn p and 4% Zn d. Its inverse masses along x, y and z are 0.01, 0.45 and 0.00 per electron mass.
The conduction bottom lies at k = (0.333, 0.333, 0.500) in the calculated cell's axes, and is 58% Sn p, 23% F p, 7% Sn d, 3% F s and 3% Sn s. Its inverse masses along x, y and z are 0.07, 0.12 and 0.03 per electron mass.
The relaxation and the bands in r²SCAN+rVV10 took 71.82 CPU core-hours.
In our DFT code, on that code's own k-mesh, r²SCAN without rVV10 gives a gap of 3.68 eV and the hybrid with 39.9% exact exchange 6.27 eV. That share is 1/ε∞, with ε∞ = 2.51 from r²SCAN's linear response for S103, since this one's own ε∞ wasn't calculated. Adding the shift gives 6.25 eV.

S37, an ordered state, has 60 atoms in the cell that was calculated.
Relaxed:
P1; a 8.041, b 8.063, c 14.782, α 105.4, β 92.1, γ 90.8
K 0.717 0.504 0.960
K 0.248 0.951 0.944
K 0.216 0.815 0.663
K 0.403 0.343 0.195
K 0.695 0.670 0.384
K 0.195 0.189 0.398
K 0.192 0.686 0.397
K 0.218 0.315 0.664
K 0.715 0.811 0.663
K 0.710 0.319 0.660
K 0.694 0.176 0.393
K 0.999 0.843 0.200
Mg 0.975 0.632 0.802
Mg 0.954 0.498 0.525
Mg 0.478 0.134 0.801
Mg 0.477 0.633 0.798
Zn 0.455 0.995 0.522
Zn 0.954 0.998 0.525
Zn 0.453 0.496 0.519
Sn 0.263 0.535 0.977
Sn 0.971 0.151 0.832
Sn 0.694 0.038 0.001
Sn 0.442 0.838 0.195
Sn 0.917 0.336 0.203
F 0.021 0.675 0.938
F 0.475 0.562 0.661
F 0.771 0.301 0.069
F 0.977 0.066 0.678
F 0.237 0.128 0.804
F 0.725 0.633 0.808
F 0.227 0.625 0.794
F 0.715 0.125 0.781
F 0.989 0.871 0.800
F 0.967 0.384 0.786
F 0.471 0.881 0.800
F 0.478 0.385 0.804
F 0.454 0.925 0.382
F 0.448 0.687 0.935
F 0.275 0.038 0.232
F 0.487 0.050 0.080
F 0.519 0.193 0.937
F 0.959 0.427 0.385
F 0.248 0.779 0.078
F 0.842 0.586 0.219
F 0.695 0.316 0.258
F 0.464 0.539 0.078
F 0.827 0.043 0.134
F 0.271 0.674 0.232
F 0.953 0.572 0.662
F 0.944 0.938 0.383
F 0.454 0.069 0.663
F 0.421 0.434 0.381
F 0.708 0.493 0.517
F 0.202 0.998 0.525
F 0.708 0.000 0.531
F 0.199 0.502 0.531
F 0.455 0.246 0.522
F 0.456 0.748 0.525
F 0.953 0.253 0.530
F 0.952 0.746 0.524
K has 6 to 12 F at 2.49–3.03 Å (uncounted ones from 3.07); Mg has 6 F at 1.94–2.04 Å; Zn has 6 F at 1.97–2.19 Å; Sn has 3 to 5 F at 2.01–2.40 Å.
By those neighbours, the K polyhedra share corners, edges and faces with one another and form a three-dimensional network; the Mg polyhedra share corners with one another and form sheets; the Zn polyhedra share corners with one another and form sheets; the Sn polyhedra share corners and edges with one another and form isolated groups. All the bonds between cations and anions together form a three-dimensional network.
Volume 15.38 Å³/atom. Energy +3.5 meV/atom above DFT's lowest, where the learned potential had +1.2 above its own lowest of these.
On the final k-mesh, 3×3×2, the largest force is 0.009 eV/Å.
The gap is 3.64 eV, and the smallest direct one 3.67 eV.
The valence top lies at k = (0.333, 0.333, 0.500) in the calculated cell's axes, and is 46% F p, 38% Sn s and 12% Sn p. Its inverse masses along x, y and z are 0.15, 0.13 and 0.00 per electron mass.
The conduction bottom lies at k = (-0.333, 0.333, 0.000) in the calculated cell's axes, and is 50% Sn p, 22% F p, 8% Sn s, 6% K s and 4% F s. Its inverse masses along x, y and z are 0.39, 0.40 and 0.08 per electron mass.
The relaxation and the bands in r²SCAN+rVV10 took 6153 s on 60 CPU cores (Intel(R) Xeon(R) Processor).
In our DFT code, on that code's own k-mesh, r²SCAN without rVV10 gives a gap of 3.66 eV and the hybrid with 39.9% exact exchange 6.19 eV. That share is 1/ε∞, with ε∞ = 2.51 from r²SCAN's linear response for S103, since this one's own ε∞ wasn't calculated. Adding the shift gives 6.16 eV.

S57, an ordered state, has 60 atoms in the cell that was calculated.
Its relaxation, from the learned potential's structure, with the volume in Å³/atom, the pressure in GPa, the largest force in eV/Å and the energy in meV/atom above the last step's:
14.643 +0.18 0.419 +0.92
14.352 +1.02 0.422 +1.06
14.521 -0.01 0.067 +0.03
14.507 +0.03 0.021 0.00
Relaxed:
P1; a 7.062, b 11.222, c 12.117, α 72.3, β 80.2, γ 72.8
K 0.781 0.112 0.255
K 0.213 0.045 0.982
K 0.326 0.194 0.508
K 0.161 0.725 0.255
K 0.618 0.655 0.995
K 0.048 0.574 0.758
K 0.720 0.799 0.529
K 0.632 0.963 0.728
K 0.970 0.417 0.257
K 0.436 0.345 0.002
K 0.879 0.274 0.756
K 0.503 0.497 0.510
Mg 0.373 0.271 0.756
Mg 0.470 0.422 0.251
Mg 0.120 0.635 0.017
Mg 0.927 0.344 0.008
Zn 0.802 0.200 0.498
Zn 0.560 0.571 0.758
Zn 0.015 0.494 0.504
Sn 0.183 0.858 0.799
Sn 0.741 0.001 0.996
Sn 0.194 0.844 0.503
Sn 0.294 0.080 0.262
Sn 0.649 0.757 0.248
F 0.569 0.159 0.872
F 0.198 0.386 0.632
F 0.635 0.321 0.377
F 0.301 0.526 0.130
F 0.704 0.382 0.132
F 0.157 0.307 0.885
F 0.602 0.233 0.632
F 0.237 0.455 0.377
F 0.210 0.790 0.007
F 0.280 0.128 0.749
F 0.720 0.051 0.500
F 0.389 0.269 0.250
F 0.966 0.753 0.889
F 0.352 0.943 0.562
F 0.141 0.977 0.205
F 0.102 0.231 0.140
F 0.471 0.095 0.093
F 0.926 0.017 0.816
F 0.003 0.853 0.668
F 0.032 0.164 0.380
F 0.020 0.492 0.010
F 0.658 0.716 0.757
F 0.097 0.648 0.506
F 0.805 0.859 0.305
F 0.751 0.455 0.883
F 0.350 0.687 0.639
F 0.831 0.601 0.372
F 0.566 0.907 0.950
F 0.912 0.669 0.140
F 0.334 0.603 0.887
F 0.780 0.531 0.626
F 0.477 0.744 0.419
F 0.839 0.197 0.003
F 0.468 0.420 0.757
F 0.932 0.327 0.518
F 0.547 0.574 0.257
K has 7 to 12 F at 2.55–3.11 Å (uncounted ones from 3.07); Mg has 6 F at 1.91–2.07 Å; Zn has 5 or 6 F at 1.92–2.10 Å; Sn has 4 or 5 F at 2.08–2.49 Å (uncounted ones from 2.52).
By those neighbours, the K polyhedra share corners, edges and faces with one another and form a three-dimensional network; the Mg polyhedra share corners with one another and form chains; the Zn polyhedra share corners with one another and form isolated groups; the Sn polyhedra share corners with one another and form isolated groups. All the bonds between cations and anions together form a three-dimensional network.

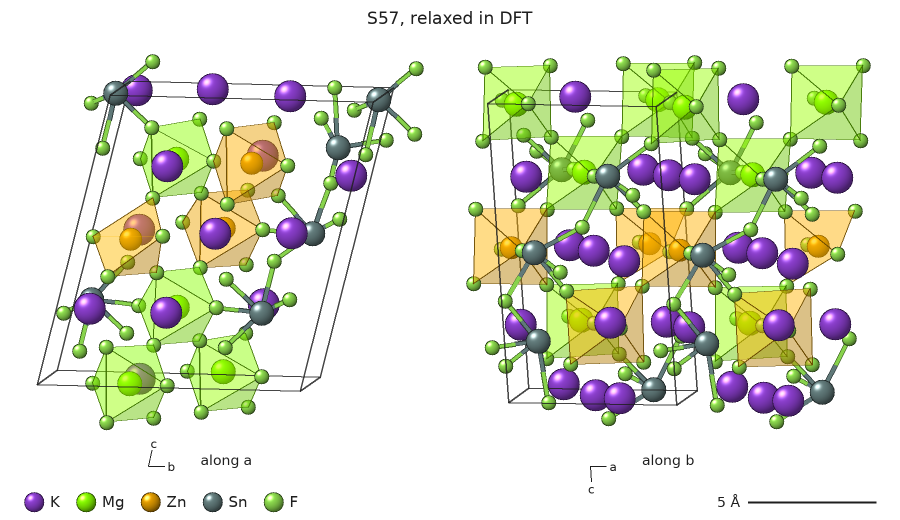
S57, relaxed in DFT, seen along a (left) and along b (right), with its conventional cell outlined. Polyhedra are drawn round Mg and Zn, and the bonds of K are left out.

Volume 14.51 Å³/atom. Energy +0.1 meV/atom above DFT's lowest, where the learned potential had +1.5 above its own lowest of these.
On the final k-mesh, 4×3×2, the largest force is 0.020 eV/Å.
The gap is 4.04 eV, and the smallest direct one 4.07 eV.
The valence top lies at k = (0.250, 0.333, 0.000) in the calculated cell's axes, and is 46% F p, 37% Sn s and 11% Sn p. Its inverse masses along x, y and z are 0.06, 0.08 and 0.04 per electron mass.
The conduction bottom lies at k = (0.000, 0.333, 0.500) in the calculated cell's axes, and is 26% Sn p, 24% Zn s, 18% F p, 12% K s and 10% F s. Its inverse masses along x, y and z are 0.46, 0.38 and 0.50 per electron mass.
The relaxation and the bands in r²SCAN+rVV10 took 4071 s on 60 CPU cores (AMD EPYC).
In our DFT code, on that code's own k-mesh, r²SCAN without rVV10 gives a gap of 4.08 eV and the hybrid with 39.9% exact exchange 6.85 eV. That share is 1/ε∞, with ε∞ = 2.51 from r²SCAN's linear response for S103, since this one's own ε∞ wasn't calculated. Adding the shift gives 6.81 eV.
The bands nearest the valence top, in eV from it:
Γ: -2.20 -1.97 -1.78 -1.36 -0.70 -0.66 -0.12 -0.01 4.09 4.47 4.60 4.99 5.15 5.34 5.41 5.68
X: -2.24 -2.08 -1.76 -1.00 -0.90 -0.55 -0.15 0.00 4.17 4.46 4.71 4.74 5.01 5.28 5.56 5.72
Y: -2.20 -1.97 -1.78 -1.18 -1.04 -0.46 -0.12 -0.03 4.12 4.49 4.55 5.01 5.10 5.26 5.46 5.82
Z: -2.21 -1.96 -1.78 -1.26 -0.72 -0.67 -0.19 -0.01 4.11 4.50 4.67 4.86 5.14 5.36 5.60 5.70
R: -2.24 -2.07 -1.76 -1.04 -0.79 -0.63 -0.15 0.00 4.21 4.45 4.71 4.83 5.08 5.17 5.44 5.58
T: -2.20 -1.97 -1.78 -1.15 -1.01 -0.47 -0.17 -0.03 4.01 4.51 4.67 5.02 5.18 5.24 5.58 5.79
U: -2.24 -2.06 -1.76 -1.00 -0.90 -0.56 -0.16 -0.01 4.22 4.39 4.70 4.76 5.04 5.24 5.54 5.67
V: -2.24 -2.09 -1.76 -1.01 -0.80 -0.64 -0.15 0.00 4.24 4.42 4.70 4.88 5.08 5.16 5.53 5.54
0.2 of the way from Γ to X: -2.21 -1.98 -1.78 -1.33 -0.72 -0.64 -0.13 -0.01 4.10 4.48 4.59 5.01 5.14 5.25 5.46 5.68
0.4 of the way from Γ to X: -2.21 -2.00 -1.77 -1.26 -0.75 -0.61 -0.14 -0.01 4.13 4.49 4.57 5.00 5.08 5.20 5.49 5.70
0.6 of the way from Γ to X: -2.23 -2.04 -1.77 -1.16 -0.80 -0.58 -0.14 0.00 4.15 4.48 4.60 4.90 5.04 5.24 5.51 5.73
0.8 of the way from Γ to X: -2.24 -2.06 -1.76 -1.06 -0.86 -0.56 -0.15 0.00 4.16 4.46 4.66 4.80 5.01 5.27 5.54 5.73
0.2 of the way from Y to Γ: -2.20 -1.97 -1.78 -1.22 -1.00 -0.47 -0.12 -0.03 4.12 4.49 4.56 5.01 5.11 5.26 5.45 5.81
0.4 of the way from Y to Γ: -2.20 -1.97 -1.78 -1.27 -0.93 -0.50 -0.12 -0.02 4.11 4.48 4.57 5.01 5.13 5.26 5.43 5.77
0.6 of the way from Y to Γ: -2.20 -1.97 -1.78 -1.32 -0.84 -0.55 -0.12 -0.02 4.10 4.47 4.58 5.01 5.12 5.30 5.42 5.72
0.8 of the way from Y to Γ: -2.20 -1.97 -1.78 -1.35 -0.76 -0.61 -0.12 -0.01 4.09 4.47 4.60 5.00 5.13 5.33 5.41 5.69
0.2 of the way from Γ to Z: -2.20 -1.97 -1.78 -1.35 -0.70 -0.66 -0.13 -0.01 4.09 4.47 4.61 4.98 5.14 5.33 5.44 5.67
0.4 of the way from Γ to Z: -2.20 -1.97 -1.78 -1.32 -0.71 -0.66 -0.14 -0.01 4.10 4.48 4.62 4.95 5.14 5.33 5.50 5.65
0.6 of the way from Γ to Z: -2.20 -1.97 -1.78 -1.30 -0.71 -0.66 -0.17 -0.01 4.10 4.49 4.63 4.92 5.14 5.34 5.58 5.64
0.8 of the way from Γ to Z: -2.21 -1.96 -1.78 -1.27 -0.71 -0.66 -0.18 -0.01 4.11 4.50 4.66 4.88 5.14 5.35 5.60 5.67
0.2 of the way from R to Γ: -2.24 -2.06 -1.76 -1.07 -0.79 -0.62 -0.15 0.00 4.20 4.45 4.69 4.84 5.08 5.17 5.44 5.61
0.4 of the way from R to Γ: -2.23 -2.04 -1.76 -1.15 -0.78 -0.61 -0.15 0.00 4.19 4.45 4.66 4.91 5.05 5.18 5.43 5.67
0.6 of the way from R to Γ: -2.22 -2.01 -1.77 -1.25 -0.76 -0.62 -0.14 0.00 4.15 4.45 4.63 4.99 5.05 5.22 5.42 5.70
0.8 of the way from R to Γ: -2.20 -1.98 -1.78 -1.33 -0.73 -0.64 -0.13 -0.01 4.11 4.46 4.61 4.99 5.12 5.29 5.41 5.70
0.2 of the way from Γ to T: -2.20 -1.97 -1.78 -1.34 -0.76 -0.61 -0.13 -0.01 4.09 4.47 4.61 5.00 5.15 5.32 5.43 5.70
0.4 of the way from Γ to T: -2.20 -1.97 -1.78 -1.30 -0.83 -0.55 -0.14 -0.02 4.07 4.47 4.61 5.03 5.15 5.28 5.48 5.73
0.6 of the way from Γ to T: -2.20 -1.97 -1.78 -1.24 -0.91 -0.51 -0.15 -0.02 4.05 4.49 4.62 5.04 5.16 5.26 5.53 5.76
0.8 of the way from Γ to T: -2.20 -1.97 -1.78 -1.18 -0.98 -0.48 -0.17 -0.03 4.03 4.50 4.65 5.03 5.17 5.25 5.57 5.78
0.2 of the way from U to Γ: -2.24 -2.05 -1.76 -1.05 -0.86 -0.56 -0.16 0.00 4.21 4.41 4.67 4.80 5.04 5.22 5.52 5.67
0.4 of the way from U to Γ: -2.23 -2.03 -1.77 -1.15 -0.81 -0.58 -0.16 0.00 4.19 4.44 4.62 4.89 5.05 5.20 5.48 5.66
0.6 of the way from U to Γ: -2.22 -2.00 -1.77 -1.25 -0.76 -0.60 -0.15 0.00 4.15 4.49 4.57 4.99 5.07 5.22 5.43 5.65
0.8 of the way from U to Γ: -2.20 -1.98 -1.78 -1.33 -0.73 -0.64 -0.13 -0.01 4.11 4.48 4.58 5.00 5.12 5.29 5.41 5.66
0.2 of the way from Γ to V: -2.20 -1.98 -1.78 -1.32 -0.73 -0.64 -0.12 -0.01 4.11 4.46 4.61 4.99 5.12 5.27 5.46 5.70
0.4 of the way from Γ to V: -2.21 -2.01 -1.77 -1.24 -0.77 -0.61 -0.13 -0.01 4.16 4.45 4.62 4.98 5.04 5.23 5.48 5.71
0.6 of the way from Γ to V: -2.23 -2.05 -1.76 -1.14 -0.79 -0.61 -0.14 -0.01 4.21 4.44 4.65 4.91 5.03 5.21 5.50 5.67
0.8 of the way from Γ to V: -2.24 -2.08 -1.76 -1.05 -0.80 -0.62 -0.15 0.00 4.23 4.43 4.68 4.88 5.06 5.19 5.51 5.59
The density of states per eV and atom, smeared by 0.1 eV, against the energy in eV from the valence top. An orbital's share counts only what lies in the atoms' spheres. Energies with no states are left out. Columns: total, F p, K s, K d, Zn d, Sn s, Sn p.
-7.8: 0.14 0.06 0.00 0.00 0.00 0.03 0.00
-7.6: 0.18 0.08 0.00 0.00 0.00 0.03 0.00
-7.4: 0.09 0.04 0.00 0.00 0.00 0.02 0.00
-7.2: 0.17 0.08 0.00 0.00 0.00 0.03 0.00
-7.0: 0.16 0.07 0.00 0.00 0.01 0.02 0.00
-6.8: 0.11 0.05 0.00 0.00 0.01 0.01 0.00
-6.6: 0.15 0.07 0.00 0.00 0.04 0.00 0.00
-6.4: 0.29 0.14 0.00 0.00 0.09 0.00 0.00
-6.2: 0.24 0.12 0.00 0.00 0.07 0.00 0.00
-6.0: 0.25 0.12 0.00 0.00 0.07 0.00 0.00
-5.8: 0.44 0.21 0.00 0.00 0.13 0.00 0.01
-5.6: 0.65 0.28 0.00 0.00 0.23 0.00 0.01
-5.4: 0.71 0.33 0.00 0.00 0.23 0.00 0.01
-5.2: 0.91 0.40 0.00 0.00 0.31 0.00 0.02
-5.0: 0.86 0.46 0.00 0.00 0.20 0.00 0.02
-4.8: 0.78 0.49 0.00 0.00 0.08 0.00 0.02
-4.6: 0.77 0.53 0.00 0.00 0.04 0.00 0.01
-4.4: 0.86 0.60 0.01 0.00 0.04 0.00 0.01
-4.2: 1.02 0.72 0.01 0.00 0.04 0.00 0.01
-4.0: 1.13 0.81 0.01 0.00 0.06 0.00 0.01
-3.8: 1.27 0.91 0.01 0.00 0.08 0.00 0.01
-3.6: 1.33 0.97 0.01 0.01 0.09 0.00 0.00
-3.4: 1.60 1.20 0.00 0.01 0.08 0.00 0.00
-3.2: 1.88 1.43 0.00 0.01 0.11 0.00 0.00
-3.0: 1.74 1.36 0.00 0.01 0.08 0.00 0.00
-2.8: 1.28 0.99 0.00 0.00 0.08 0.00 0.00
-2.6: 0.76 0.55 0.00 0.00 0.08 0.00 0.00
-2.4: 0.25 0.17 0.00 0.00 0.04 0.00 0.00
-2.2: 0.16 0.09 0.00 0.00 0.06 0.00 0.00
-2.0: 0.14 0.07 0.00 0.00 0.05 0.00 0.00
-1.8: 0.14 0.07 0.00 0.00 0.06 0.00 0.00
-1.6: 0.03 0.02 0.00 0.00 0.01 0.00 0.00
-1.4: 0.02 0.01 0.00 0.00 0.00 0.00 0.00
-1.2: 0.09 0.04 0.00 0.00 0.00 0.01 0.01
-1.0: 0.12 0.05 0.00 0.00 0.00 0.02 0.01
-0.8: 0.11 0.04 0.00 0.00 0.00 0.02 0.01
-0.6: 0.13 0.05 0.00 0.00 0.00 0.03 0.01
-0.4: 0.05 0.02 0.00 0.00 0.00 0.01 0.00
-0.2: 0.14 0.04 0.00 0.00 0.00 0.04 0.01
0.0: 0.17 0.05 0.00 0.00 0.00 0.04 0.01
0.2: 0.02 0.00 0.00 0.00 0.00 0.00 0.00
4.0: 0.05 0.01 0.00 0.00 0.00 0.00 0.01
4.2: 0.11 0.01 0.01 0.00 0.00 0.00 0.02
4.4: 0.12 0.02 0.00 0.00 0.00 0.00 0.04
4.6: 0.17 0.02 0.01 0.00 0.00 0.00 0.05
4.8: 0.13 0.02 0.01 0.00 0.00 0.00 0.03
5.0: 0.19 0.02 0.01 0.00 0.00 0.01 0.05
5.2: 0.20 0.03 0.01 0.00 0.00 0.01 0.06
5.4: 0.13 0.02 0.01 0.00 0.00 0.00 0.03
5.6: 0.15 0.02 0.01 0.00 0.00 0.00 0.04
5.8: 0.18 0.02 0.01 0.00 0.00 0.01 0.04
6.0: 0.18 0.02 0.01 0.01 0.00 0.01 0.05
6.2: 0.19 0.03 0.01 0.01 0.00 0.01 0.05
6.4: 0.20 0.03 0.01 0.01 0.00 0.01 0.05
6.6: 0.16 0.02 0.01 0.01 0.00 0.01 0.04
6.8: 0.18 0.02 0.01 0.01 0.00 0.01 0.04
7.0: 0.18 0.02 0.01 0.01 0.00 0.00 0.04
7.2: 0.15 0.02 0.01 0.01 0.00 0.00 0.04
7.4: 0.14 0.02 0.01 0.01 0.00 0.00 0.03
7.6: 0.17 0.02 0.02 0.01 0.00 0.00 0.03
7.8: 0.13 0.02 0.02 0.01 0.00 0.00 0.02
8.0: 0.17 0.02 0.02 0.02 0.00 0.00 0.02
8.2: 0.14 0.01 0.02 0.02 0.00 0.00 0.01
8.4: 0.26 0.02 0.04 0.06 0.00 0.00 0.01
8.6: 0.38 0.03 0.04 0.11 0.00 0.00 0.01
8.8: 0.48 0.03 0.05 0.16 0.00 0.00 0.01
9.0: 0.56 0.04 0.05 0.21 0.00 0.00 0.01
9.2: 0.57 0.04 0.05 0.22 0.00 0.00 0.01
9.4: 0.59 0.04 0.05 0.23 0.00 0.00 0.02
9.6: 0.54 0.04 0.04 0.21 0.00 0.00 0.01
9.8: 0.56 0.04 0.04 0.23 0.00 0.00 0.02
10.0: 0.57 0.04 0.04 0.24 0.00 0.00 0.02
10.2: 0.61 0.04 0.04 0.27 0.00 0.00 0.02
10.4: 0.67 0.05 0.04 0.31 0.00 0.00 0.02
10.6: 0.80 0.06 0.04 0.41 0.00 0.00 0.02
10.8: 0.88 0.06 0.04 0.48 0.00 0.00 0.02
11.0: 0.96 0.06 0.04 0.55 0.00 0.00 0.02
11.2: 0.89 0.06 0.04 0.52 0.00 0.00 0.02
11.4: 0.66 0.04 0.04 0.37 0.00 0.00 0.02
11.6: 0.55 0.04 0.05 0.29 0.00 0.00 0.02
11.8: 0.53 0.03 0.05 0.27 0.00 0.00 0.02
12.0: 0.50 0.03 0.07 0.25 0.00 0.00 0.02
12.2: 0.44 0.03 0.08 0.20 0.00 0.00 0.02
12.4: 0.42 0.03 0.08 0.16 0.00 0.00 0.02
12.6: 0.39 0.03 0.07 0.13 0.00 0.00 0.01
12.8: 0.35 0.03 0.06 0.11 0.00 0.00 0.01
13.0: 0.37 0.03 0.06 0.10 0.00 0.00 0.01
13.2: 0.38 0.03 0.05 0.09 0.00 0.00 0.01
13.4: 0.41 0.04 0.05 0.09 0.00 0.00 0.01
13.6: 0.46 0.04 0.05 0.09 0.00 0.00 0.01
13.8: 0.50 0.05 0.04 0.09 0.00 0.00 0.01
14.0: 0.47 0.04 0.04 0.08 0.00 0.00 0.01

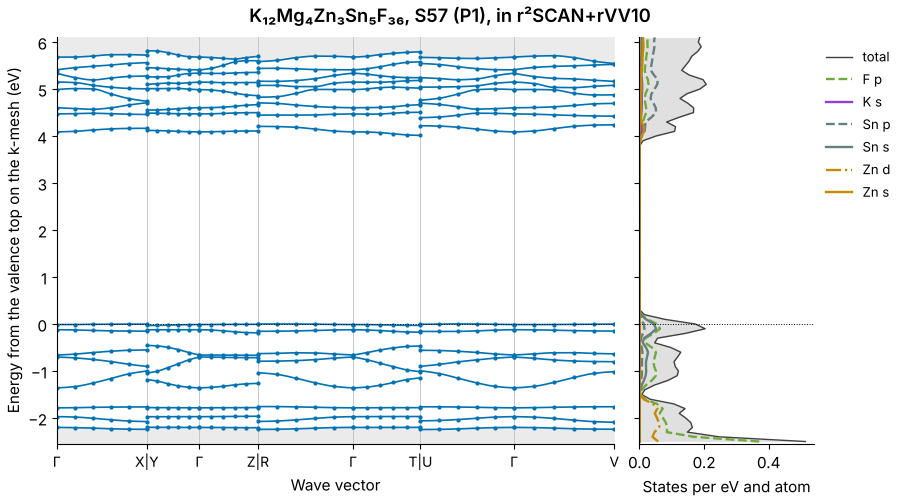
Bands and density of states of S57, in its cell of 60 atoms. The gap is 4.04 eV on the k-mesh, which misses an edge, and 4.01 eV along this path. On the mesh the valence top has most weight on F p, and the conduction bottom on Sn p. Dots are calculated levels and lines join them in order of energy; only 16 bands round the valence top were kept, and any others lie in the grey areas.

S60, an ordered state, has 60 atoms in the cell that was calculated.
Relaxed:
P1; a 7.960, b 7.999, c 15.232, α 89.2, β 74.9, γ 89.8
K 0.051 0.249 0.950
K 0.497 0.195 0.950
K 0.178 0.217 0.663
K 0.640 0.414 0.209
K 0.302 0.725 0.403
K 0.808 0.216 0.403
K 0.301 0.211 0.404
K 0.673 0.215 0.664
K 0.178 0.705 0.663
K 0.670 0.709 0.663
K 0.808 0.722 0.401
K 0.175 0.513 0.206
Mg 0.993 0.466 0.528
Mg 0.357 0.961 0.794
Mg 0.493 0.965 0.528
Mg 0.858 0.456 0.797
Zn 0.357 0.466 0.799
Zn 0.989 0.965 0.533
Zn 0.495 0.464 0.523
Sn 0.539 0.623 0.977
Sn 0.847 0.948 0.830
Sn 0.077 0.760 0.983
Sn 0.664 0.867 0.184
Sn 0.137 0.062 0.193
F 0.255 0.954 0.928
F 0.419 0.459 0.662
F 0.713 0.699 0.077
F 0.904 0.962 0.680
F 0.866 0.214 0.796
F 0.360 0.716 0.794
F 0.345 0.208 0.806
F 0.858 0.696 0.786
F 0.124 0.959 0.779
F 0.595 0.975 0.801
F 0.100 0.457 0.806
F 0.613 0.452 0.791
F 0.058 0.478 0.394
F 0.328 0.471 0.936
F 0.943 0.246 0.228
F 0.233 0.728 0.072
F 0.755 0.444 0.932
F 0.558 0.965 0.394
F 0.211 0.200 0.076
F 0.461 0.698 0.235
F 0.823 0.703 0.229
F 0.479 0.447 0.078
F 0.954 0.951 0.069
F 0.305 0.223 0.237
F 0.436 0.968 0.662
F 0.058 0.971 0.396
F 0.932 0.457 0.662
F 0.564 0.457 0.387
F 0.492 0.718 0.529
F 0.990 0.218 0.533
F 0.989 0.713 0.535
F 0.492 0.211 0.528
F 0.745 0.466 0.530
F 0.240 0.466 0.526
F 0.739 0.965 0.531
F 0.240 0.965 0.537
K has 6 to 12 F at 2.54–3.10 Å (uncounted ones from 3.10); Mg has 6 F at 1.93–2.01 Å; Zn has 6 F at 2.00–2.15 Å; Sn has 3 to 5 F at 2.03–2.39 Å.
By those neighbours, the K polyhedra share corners, edges and faces with one another and form a three-dimensional network; the Mg polyhedra share corners with one another and form isolated groups; the Zn polyhedra share corners with one another and form isolated groups; the Sn polyhedra share corners with one another and form isolated groups. All the bonds between cations and anions together form a three-dimensional network.
Volume 15.61 Å³/atom. Energy +6.2 meV/atom above DFT's lowest, where the learned potential had +1.6 above its own lowest of these.
On the final k-mesh, 3×3×2, the largest force is 0.034 eV/Å.
The gap is 3.53 eV, and the smallest direct one 3.61 eV.
The valence top lies at k = (0.333, 0.000, 0.000) in the calculated cell's axes, and is 44% F p, 38% Sn s and 13% Sn p. Its inverse masses along x, y and z are 0.22, 0.12 and -0.01 per electron mass.
The conduction bottom lies at k = (0.000, 0.000, 0.000) in the calculated cell's axes, and is 55% Sn p, 26% F p, 7% Sn d, 4% K s and 4% F s. Its inverse masses along x, y and z are 1.51, 0.03 and 0.06 per electron mass.
The relaxation and the bands in r²SCAN+rVV10 took 4817 s on 60 CPU cores (Intel(R) Xeon(R) Processor).
In our DFT code, on that code's own k-mesh, r²SCAN without rVV10 gives a gap of 3.57 eV and the hybrid with 39.9% exact exchange 6.06 eV. That share is 1/ε∞, with ε∞ = 2.51 from r²SCAN's linear response for S103, since this one's own ε∞ wasn't calculated. Adding the shift gives 6.02 eV.

S64, an ordering of polymorph F1, has 60 atoms in the cell that was calculated.
Relaxed:
P1; a 7.996, b 8.058, c 14.873, α 85.9, β 74.4, γ 89.0
K 0.543 0.279 0.969
K 0.999 0.750 0.942
K 0.544 0.736 0.949
K 0.154 0.790 0.663
K 0.128 0.625 0.191
K 0.299 0.329 0.398
K 0.783 0.833 0.398
K 0.307 0.823 0.394
K 0.664 0.792 0.665
K 0.146 0.293 0.662
K 0.669 0.297 0.661
K 0.794 0.321 0.384
Mg 0.479 0.558 0.526
Mg 0.835 0.025 0.806
Mg 0.977 0.058 0.526
Mg 0.473 0.060 0.531
Zn 0.843 0.516 0.804
Zn 0.343 0.526 0.800
Zn 0.979 0.563 0.519
Sn 0.323 0.038 0.833
Sn 0.021 0.315 0.997
Sn 0.603 0.551 0.186
Sn 0.164 0.095 0.219
Sn 0.753 0.976 0.141
F 0.749 0.003 0.942
F 0.899 0.539 0.663
F 0.199 0.228 0.083
F 0.395 0.025 0.679
F 0.345 0.768 0.818
F 0.841 0.269 0.800
F 0.829 0.772 0.805
F 0.350 0.288 0.775
F 0.081 0.005 0.798
F 0.601 0.029 0.791
F 0.097 0.537 0.793
F 0.582 0.512 0.821
F 0.538 0.563 0.392
F 0.809 0.489 0.943
F 0.768 0.777 0.235
F 0.954 0.491 0.092
F 0.235 0.478 0.941
F 0.050 0.062 0.386
F 0.704 0.745 0.080
F 0.153 0.328 0.260
F 0.899 0.110 0.235
F 0.456 0.512 0.091
F 0.007 0.914 0.085
F 0.415 0.727 0.227
F 0.909 0.043 0.665
F 0.537 0.083 0.395
F 0.425 0.564 0.662
F 0.048 0.599 0.381
F 0.979 0.305 0.520
F 0.476 0.811 0.528
F 0.470 0.307 0.539
F 0.976 0.814 0.530
F 0.726 0.557 0.523
F 0.228 0.558 0.531
F 0.724 0.061 0.531
F 0.224 0.060 0.532
K has 7 to 12 F at 2.53–3.14 Å (uncounted ones from 3.14); Mg has 6 F at 1.93–2.11 Å; Zn has 6 F at 1.97–2.07 Å; Sn has 3 to 5 F at 2.02–2.44 Å (uncounted ones from 2.53).
By those neighbours, the K polyhedra share corners, edges and faces with one another and form a three-dimensional network; the Mg polyhedra share corners with one another and form sheets; the Zn polyhedra share corners with one another and form chains; the Sn polyhedra share corners with one another and form isolated groups. All the bonds between cations and anions together form a three-dimensional network.
Volume 15.35 Å³/atom. Energy +4.6 meV/atom above DFT's lowest, where the learned potential had +1.7 above its own lowest of these.
On the final k-mesh, 3×3×2, the largest force is 0.028 eV/Å.
The gap is 3.64 eV, and the smallest direct one 3.69 eV.
The valence top lies at k = (0.000, 0.000, 0.500) in the calculated cell's axes, and is 46% F p, 32% Sn s, 12% Sn p and 5% Zn d. Its inverse masses along x, y and z are 0.05, 0.48 and 0.02 per electron mass.
The conduction bottom lies at k = (0.333, 0.333, 0.500) in the calculated cell's axes, and is 57% Sn p, 23% F p, 7% Sn d, 3% F s and 3% Sn s. Its inverse masses along x, y and z are 0.06, 0.13 and 0.02 per electron mass.
The relaxation and the bands in r²SCAN+rVV10 took 56.58 CPU core-hours.
In our DFT code, on that code's own k-mesh, r²SCAN without rVV10 gives a gap of 3.66 eV and the hybrid with 39.9% exact exchange 6.25 eV. That share is 1/ε∞, with ε∞ = 2.51 from r²SCAN's linear response for S103, since this one's own ε∞ wasn't calculated. Adding the shift gives 6.23 eV.

S73, an ordered state, has 60 atoms in the cell that was calculated.
Its relaxation, from the learned potential's structure, with the volume in Å³/atom, the pressure in GPa, the largest force in eV/Å and the energy in meV/atom above the last step's:
14.774 +0.14 0.459 +0.88
14.481 +1.01 0.458 +1.01
14.649 +0.01 0.066 +0.04
14.656 0.00 0.027 0.00
Relaxed:
P1; a 9.018, b 9.218, c 11.267, α 76.7, β 79.1, γ 77.2
K 0.653 0.175 0.779
K 0.116 0.072 0.619
K 0.377 0.897 0.394
K 0.832 0.818 0.220
K 0.898 0.335 0.386
K 0.320 0.300 0.220
K 0.782 0.269 0.070
K 0.221 0.221 0.928
K 0.276 0.764 0.071
K 0.719 0.723 0.922
K 0.174 0.674 0.780
K 0.565 0.616 0.609
Mg 0.967 0.968 0.927
Mg 0.650 0.107 0.367
Mg 0.084 0.057 0.226
Mg 0.526 0.023 0.073
Zn 0.020 0.517 0.081
Zn 0.409 0.921 0.775
Zn 0.471 0.467 0.924
Sn 0.930 0.428 0.738
Sn 0.830 0.896 0.580
Sn 0.087 0.625 0.425
Sn 0.397 0.329 0.547
Sn 0.567 0.572 0.256
F 0.949 0.186 0.843
F 0.819 0.356 0.622
F 0.706 0.431 0.846
F 0.165 0.336 0.552
F 0.712 0.138 0.518
F 0.915 0.920 0.778
F 0.672 0.890 0.458
F 0.642 0.321 0.295
F 0.429 0.160 0.441
F 0.865 0.066 0.293
F 0.578 0.063 0.227
F 0.796 0.669 0.680
F 0.238 0.665 0.529
F 0.131 0.102 0.373
F 0.059 0.562 0.234
F 0.706 0.597 0.382
F 0.140 0.825 0.294
F 0.287 0.491 0.360
F 0.050 0.282 0.152
F 0.990 0.749 0.005
F 0.789 0.542 0.150
F 0.244 0.497 0.007
F 0.963 0.478 0.934
F 0.031 0.013 0.074
F 0.575 0.808 0.137
F 0.494 0.241 0.002
F 0.306 0.039 0.150
F 0.748 0.008 0.997
F 0.464 0.978 0.926
F 0.529 0.507 0.073
F 0.451 0.695 0.854
F 0.358 0.151 0.703
F 0.187 0.936 0.856
F 0.633 0.926 0.709
F 0.356 0.863 0.634
F 0.407 0.428 0.779
K has 7 to 12 F at 2.50–3.08 Å (uncounted ones from 3.14); Mg has 6 F at 1.93–2.08 Å; Zn has 6 F at 1.96–2.12 Å; Sn has 3 to 5 F at 2.06–2.43 Å (uncounted ones from 2.53).
By those neighbours, the K polyhedra share corners, edges and faces with one another and form a three-dimensional network; the Mg polyhedra share corners with one another and form chains; the Zn polyhedra share corners with one another and form isolated groups; the Sn polyhedra share corners with one another and form isolated groups. All the bonds between cations and anions together form a three-dimensional network.

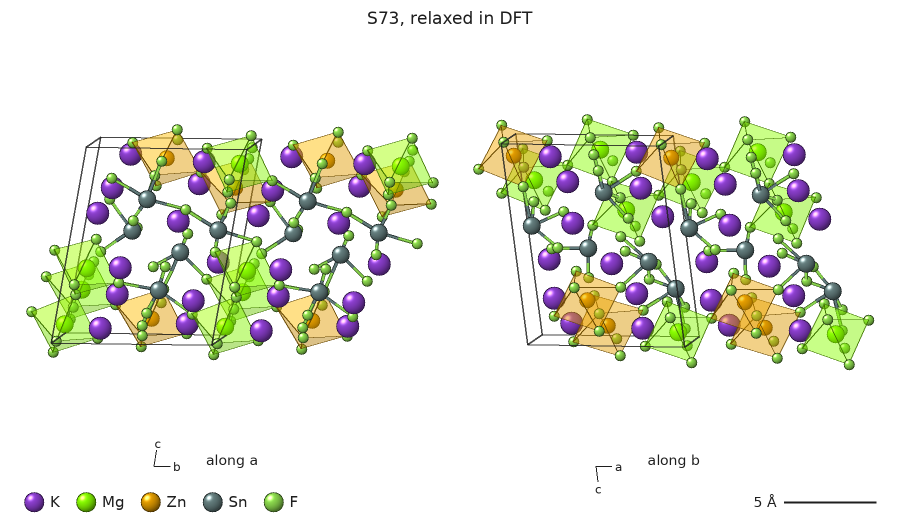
S73, relaxed in DFT, seen along a (left) and along b (right), with its conventional cell outlined. Polyhedra are drawn round Mg and Zn, and the bonds of K are left out.

Volume 14.66 Å³/atom. Energy +1.8 meV/atom above DFT's lowest, where the learned potential had +1.8 above its own lowest of these.
On the final k-mesh, 3×3×2, the largest force is 0.027 eV/Å.
The gap is 3.91 eV, and the smallest direct one 3.97 eV.
The valence top lies at k = (0.000, 0.000, 0.500) in the calculated cell's axes, and is 51% F p, 32% Sn s, 9% Sn p and 3% Zn d. Its inverse masses along x, y and z are 0.56, 0.07 and 0.59 per electron mass.
The conduction bottom lies at k = (0.333, 0.000, 0.500) in the calculated cell's axes, and is 52% Sn p, 19% F p, 8% K s, 6% F s and 5% Sn d. Its inverse masses along x, y and z are 0.21, 0.54 and 0.10 per electron mass.
The relaxation and the bands in r²SCAN+rVV10 took 5527 s on 60 CPU cores (Intel(R) Xeon(R) Processor).
In our DFT code, on that code's own k-mesh, r²SCAN without rVV10 gives a gap of 3.93 eV and the hybrid with 39.9% exact exchange 6.63 eV. That share is 1/ε∞, with ε∞ = 2.51 from r²SCAN's linear response for S103, since this one's own ε∞ wasn't calculated. Adding the shift gives 6.61 eV.
The density of states per eV and atom, smeared by 0.1 eV, against the energy in eV from the valence top. An orbital's share counts only what lies in the atoms' spheres. Energies with no states are left out. Columns: total, F p, K s, K d, Zn d, Sn p.
-8.0: 0.09 0.04 0.00 0.00 0.00 0.00
-7.8: 0.21 0.09 0.00 0.00 0.00 0.00
-7.6: 0.19 0.09 0.00 0.00 0.01 0.00
-7.4: 0.26 0.12 0.00 0.00 0.01 0.00
-7.2: 0.09 0.04 0.00 0.00 0.00 0.00
-6.8: 0.01 0.01 0.00 0.00 0.00 0.00
-6.6: 0.14 0.07 0.00 0.00 0.02 0.00
-6.4: 0.24 0.12 0.00 0.00 0.06 0.00
-6.2: 0.41 0.20 0.00 0.00 0.11 0.01
-6.0: 0.49 0.24 0.00 0.00 0.14 0.01
-5.8: 0.47 0.26 0.00 0.00 0.08 0.01
-5.6: 0.70 0.37 0.00 0.00 0.14 0.02
-5.4: 1.02 0.49 0.00 0.00 0.30 0.02
-5.2: 0.96 0.46 0.00 0.00 0.29 0.01
-5.0: 0.81 0.46 0.00 0.00 0.16 0.01
-4.8: 0.73 0.49 0.00 0.00 0.05 0.01
-4.6: 0.85 0.59 0.00 0.00 0.04 0.01
-4.4: 1.10 0.78 0.01 0.00 0.06 0.01
-4.2: 1.20 0.86 0.01 0.00 0.06 0.01
-4.0: 1.17 0.86 0.01 0.00 0.06 0.01
-3.8: 1.17 0.86 0.01 0.00 0.07 0.00
-3.6: 1.57 1.17 0.00 0.01 0.09 0.00
-3.4: 1.94 1.45 0.00 0.01 0.14 0.00
-3.2: 1.75 1.32 0.00 0.01 0.13 0.00
-3.0: 1.30 0.99 0.00 0.01 0.09 0.00
-2.8: 0.75 0.55 0.00 0.00 0.07 0.00
-2.6: 0.24 0.18 0.00 0.00 0.02 0.00
-2.4: 0.19 0.09 0.00 0.00 0.07 0.00
-2.2: 0.23 0.11 0.00 0.00 0.09 0.00
-2.0: 0.17 0.08 0.00 0.00 0.06 0.00
-1.8: 0.08 0.04 0.00 0.00 0.02 0.00
-1.6: 0.12 0.05 0.00 0.00 0.01 0.01
-1.4: 0.05 0.02 0.00 0.00 0.00 0.00
-1.2: 0.10 0.04 0.00 0.00 0.00 0.01
-1.0: 0.03 0.01 0.00 0.00 0.00 0.00
-0.8: 0.03 0.01 0.00 0.00 0.00 0.00
-0.6: 0.17 0.06 0.00 0.00 0.00 0.01
-0.4: 0.13 0.05 0.00 0.00 0.00 0.01
-0.2: 0.09 0.03 0.00 0.00 0.00 0.01
0.0: 0.08 0.03 0.00 0.00 0.00 0.01
3.8: 0.04 0.00 0.00 0.00 0.00 0.01
4.0: 0.13 0.01 0.00 0.00 0.00 0.04
4.2: 0.14 0.02 0.01 0.00 0.00 0.04
4.4: 0.17 0.02 0.01 0.00 0.00 0.04
4.6: 0.16 0.02 0.01 0.00 0.00 0.04
4.8: 0.08 0.01 0.01 0.00 0.00 0.02
5.0: 0.15 0.02 0.01 0.00 0.00 0.04
5.2: 0.16 0.02 0.01 0.00 0.00 0.04
5.4: 0.20 0.02 0.01 0.01 0.00 0.05
5.6: 0.18 0.02 0.01 0.01 0.00 0.04
5.8: 0.20 0.03 0.01 0.01 0.00 0.05
6.0: 0.18 0.02 0.01 0.01 0.00 0.04
6.2: 0.20 0.03 0.01 0.01 0.00 0.05
6.4: 0.22 0.03 0.01 0.01 0.00 0.06
6.6: 0.20 0.03 0.01 0.01 0.00 0.05
6.8: 0.15 0.02 0.01 0.01 0.00 0.04
7.0: 0.15 0.02 0.01 0.01 0.00 0.03
7.2: 0.14 0.02 0.01 0.01 0.00 0.03
7.4: 0.13 0.02 0.02 0.01 0.00 0.02
7.6: 0.15 0.02 0.02 0.01 0.00 0.02
7.8: 0.12 0.01 0.03 0.02 0.00 0.01
8.0: 0.19 0.01 0.04 0.04 0.00 0.01
8.2: 0.37 0.02 0.05 0.11 0.00 0.01
8.4: 0.44 0.03 0.05 0.14 0.00 0.01
8.6: 0.49 0.03 0.05 0.16 0.00 0.01
8.8: 0.56 0.04 0.05 0.20 0.00 0.02
9.0: 0.58 0.04 0.04 0.22 0.00 0.02
9.2: 0.60 0.04 0.04 0.23 0.00 0.02
9.4: 0.57 0.04 0.04 0.22 0.00 0.02
9.6: 0.53 0.04 0.03 0.21 0.00 0.02
9.8: 0.56 0.04 0.03 0.24 0.00 0.02
10.0: 0.59 0.04 0.03 0.26 0.00 0.02
10.2: 0.66 0.05 0.03 0.31 0.00 0.02
10.4: 0.72 0.05 0.03 0.37 0.00 0.02
10.6: 0.88 0.06 0.04 0.48 0.00 0.02
10.8: 0.89 0.06 0.04 0.51 0.00 0.02

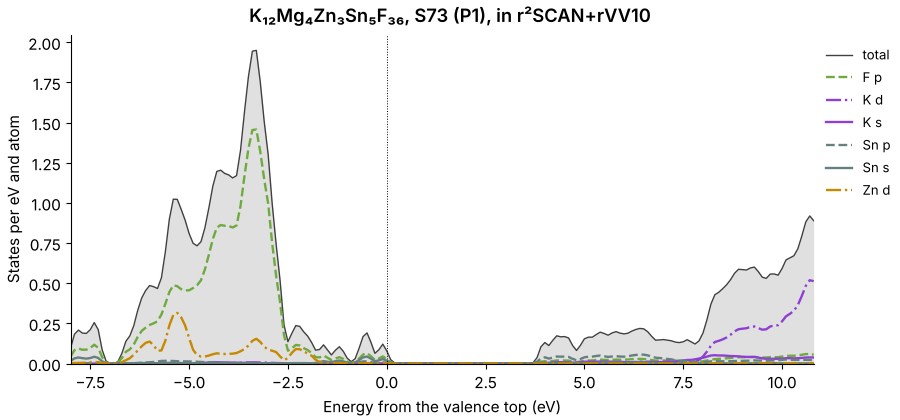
Density of states of S73, smeared by 0.1 eV. The gap on the k-mesh is 3.91 eV. The valence top has most weight on F p, and the conduction bottom on Sn p. No bands along a path were calculated for this cell of 60 atoms.

S748, an ordered state, has 60 atoms in the cell that was calculated.
Relaxed:
P1; a 8.014, b 8.026, c 15.426, α 105.0, β 103.4, γ 90.3
K 0.496 0.987 0.967
K 0.928 0.488 0.956
K 0.833 0.316 0.662
K 0.220 0.685 0.398
K 0.717 0.721 0.396
K 0.947 0.934 0.952
K 0.893 0.345 0.198
K 0.275 0.837 0.164
K 0.343 0.312 0.667
K 0.835 0.825 0.666
K 0.339 0.824 0.666
K 0.212 0.176 0.399
Mg 0.025 0.499 0.525
Mg 0.642 0.635 0.801
Mg 0.656 0.139 0.808
Mg 0.143 0.636 0.795
Zn 0.526 0.001 0.527
Zn 0.025 0.004 0.528
Zn 0.523 0.503 0.532
Sn 0.450 0.538 0.975
Sn 0.351 0.322 0.164
Sn 0.163 0.161 0.833
Sn 0.664 0.244 0.366
Sn 0.861 0.844 0.211
F 0.662 0.701 0.933
F 0.584 0.065 0.666
F 0.238 0.096 0.067
F 0.057 0.577 0.660
F 0.140 0.878 0.802
F 0.651 0.385 0.800
F 0.656 0.885 0.804
F 0.138 0.391 0.785
F 0.903 0.639 0.816
F 0.386 0.629 0.784
F 0.886 0.134 0.788
F 0.413 0.122 0.802
F 0.989 0.426 0.390
F 0.750 0.195 0.942
F 0.043 0.666 0.233
F 0.242 0.690 0.932
F 0.268 0.495 0.057
F 0.453 0.929 0.389
F 0.520 0.758 0.081
F 0.461 0.129 0.238
F 0.029 0.057 0.233
F 0.550 0.283 0.101
F 0.937 0.787 0.087
F 0.659 0.419 0.285
F 0.611 0.573 0.667
F 0.977 0.922 0.386
F 0.104 0.071 0.681
F 0.453 0.400 0.392
F 0.525 0.254 0.532
F 0.020 0.749 0.527
F 0.036 0.257 0.535
F 0.530 0.745 0.524
F 0.276 0.510 0.537
F 0.767 0.485 0.505
F 0.275 0.998 0.533
F 0.783 0.004 0.535
K has 5 to 12 F at 2.54–3.14 Å (uncounted ones from 3.22); Mg has 6 F at 1.92–2.05 Å; Zn has 6 F at 1.96–2.22 Å; Sn has 3 to 5 F at 2.04–2.46 Å (uncounted ones from 2.55).
By those neighbours, the K polyhedra share corners, edges and faces with one another and form a three-dimensional network; the Mg polyhedra share corners with one another and form sheets; the Zn polyhedra share corners with one another and form sheets; the Sn polyhedra share corners with one another and form isolated groups. All the bonds between cations and anions together form a three-dimensional network.
Volume 15.50 Å³/atom. Energy +12.8 meV/atom above DFT's lowest, where the learned potential had +8.8 above its own lowest of these.
On the final k-mesh, 3×3×2, the largest force is 0.032 eV/Å.
The gap is 3.69 eV, and the smallest direct one 3.71 eV.
The valence top lies at k = (0.000, 0.000, 0.000) in the calculated cell's axes, and is 46% F p, 37% Sn s and 12% Sn p. Its inverse masses along x, y and z are 0.07, 0.14 and 0.04 per electron mass.
The conduction bottom lies at k = (-0.333, 0.333, 0.500) in the calculated cell's axes, and is 46% Sn p, 24% F p, 14% K s, 5% Sn d and 4% F s. Its inverse masses along x, y and z are 0.31, 0.66 and 0.00 per electron mass.
The relaxation and the bands in r²SCAN+rVV10 took 73.48 CPU core-hours.
In our DFT code, on that code's own k-mesh, r²SCAN without rVV10 gives a gap of 3.69 eV and the hybrid with 39.9% exact exchange 6.26 eV. That share is 1/ε∞, with ε∞ = 2.51 from r²SCAN's linear response for S103, since this one's own ε∞ wasn't calculated. Adding the shift gives 6.26 eV.
